# The electronic structure of Rb3Sb5Br28, state by state

The nominal charges in Rb3Sb5Br28 are Rb +1, Sb +5 and Br -1. A search with a learned interatomic potential found its low states, of which a few were chosen to stand for the rest. The states were relaxed in DFT (VASP 6.6.1, r²SCAN+rVV10, PAW, a cutoff of 600 eV, no spin-orbit coupling and no U), keeping their symmetry. They were picked by the potential's energies, as the lowest states of the close polymorphs and of some unlike ones, so some low states are left out. The relaxations used a coarser k-mesh than the final energies and bands. A structure is given by its space group, its conventional cell in Å and degrees, and one atom of each site, with its Wyckoff position and fractional coordinates. Wave vectors and meshes refer to the primitive cell that was calculated, which isn't always the one printed. An atom's neighbours are those within 1.2 times the distance of its nearest, with each distance scaled by the two atoms' covalent radii, and any within the sum of those radii.

S1, an ordered state, has 36 atoms in the cell that was calculated.
Its relaxation, from the learned potential's structure, with the volume in Å³/atom, the pressure in GPa, the largest force in eV/Å and the energy in meV/atom above the last step's:
34.263 +1.00 0.425 +5.18
34.953 +0.77 0.419 +5.19
34.424 +0.52 0.235 +1.69
34.547 +0.10 0.127 +0.48
34.568 -0.08 0.137 +0.36
34.651 -0.07 0.109 +0.21
34.616 +0.06 0.075 +0.13
34.591 +0.01 0.058 +0.04
34.587 0.00 0.052 +0.05
34.608 +0.01 0.019 0.00
Relaxed:
P1; a 9.081, b 12.795, c 12.863, α 64.0, β 70.1, γ 73.2
Rb 0.509 0.801 0.902
Rb 0.147 0.026 0.408
Rb 0.827 0.995 0.094
Sb 0.319 0.123 0.001
Sb 0.125 0.329 0.552
Sb 0.009 0.669 0.999
Sb 0.666 0.895 0.500
Sb 0.518 0.550 0.456
Br 0.305 0.337 0.845
Br 0.268 0.286 0.364
Br 0.990 0.886 0.845
Br 0.382 0.956 0.617
Br 0.662 0.681 0.649
Br 0.298 0.630 0.871
Br 0.954 0.170 0.632
Br 0.437 0.174 0.127
Br 0.325 0.908 0.157
Br 0.269 0.591 0.609
Br 0.043 0.460 0.150
Br 0.542 0.853 0.367
Br 0.667 0.108 0.348
Br 0.121 0.739 0.113
Br 0.546 0.328 0.529
Br 0.600 0.059 0.885
Br 0.358 0.595 0.310
Br 0.929 0.501 0.459
Br 0.675 0.392 0.158
Br 0.491 0.496 0.040
Br 0.787 0.938 0.629
Br 0.903 0.614 0.872
Br 0.947 0.835 0.380
Br 0.724 0.721 0.120
Br 0.035 0.177 0.121
Br 0.633 0.368 0.803
Br 0.200 0.068 0.878
Br 0.889 0.372 0.804
Rb has 9 to 11 Br at 3.51–3.87 Å; Sb has 3 or 6 Br at 2.52–2.63 Å; Br–Br contacts of 2.35 Å.
By those neighbours, the Rb polyhedra share corners and edges with one another and form sheets; no two Sb share an anion. All the bonds between cations and anions together form isolated groups and sheets.

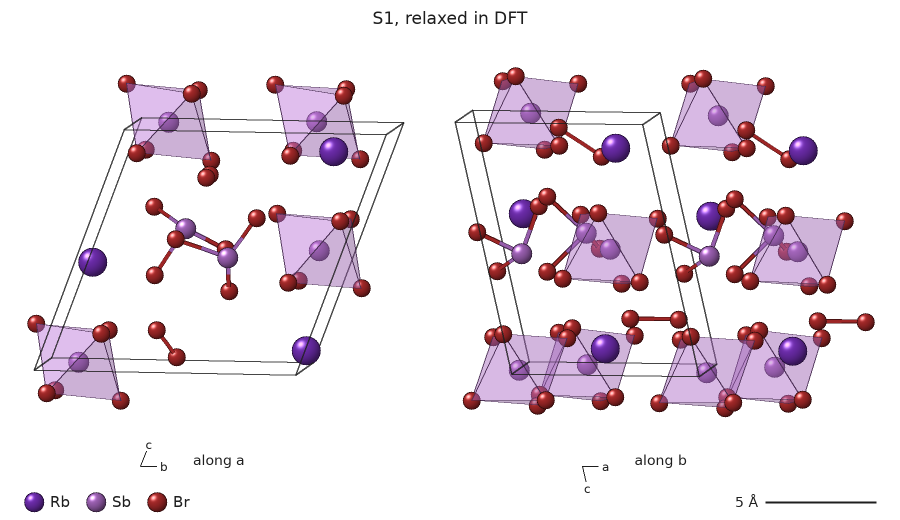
S1, relaxed in DFT, seen along a (left) and along b (right), with its conventional cell outlined. Polyhedra are drawn round Sb where four to nine neighbours enclose it, and the bonds of Rb are left out.

Volume 34.61 Å³/atom. Energy 0.0 meV/atom above DFT's lowest, where the learned potential had 0.0 above its own lowest of these.
On the final k-mesh, 3×2×2, the largest force is 0.036 eV/Å.
The gap is 0.93 eV, and the smallest direct one 0.99 eV.
The valence top lies at k = (0.333, 0.500, 0.500) in the calculated cell's axes, and is 98% Br p. Its inverse masses along x, y and z are 0.08, 0.08 and 0.02 per electron mass.
The conduction bottom lies at k = (0.000, 0.000, 0.000) in the calculated cell's axes, and is 69% Br p and 26% Sb s. Its inverse masses along x, y and z are 1.11, 1.28 and 0.06 per electron mass.
The relaxation and the bands in r²SCAN+rVV10 took 10556 s on 16 CPU cores (Intel(R) Xeon(R) Processor).
In our DFT code, on that code's own k-mesh, r²SCAN without rVV10 gives a gap of 0.91 eV and the hybrid with 23.2% exact exchange 2.30 eV. That share is 1/ε∞, with ε∞ = 4.31 from r²SCAN's linear response for this state. Adding the shift gives 2.31 eV.
The bands nearest the valence top, in eV from it:
Γ: -0.49 -0.46 -0.39 -0.34 -0.27 -0.18 -0.13 -0.06 0.93 1.33 1.48 2.59 2.67 3.56 3.68 3.83
X: -0.52 -0.46 -0.40 -0.36 -0.33 -0.22 -0.08 0.03 1.20 1.25 1.42 2.08 2.65 3.59 3.64 3.79
Y: -0.51 -0.44 -0.40 -0.37 -0.29 -0.17 -0.14 -0.08 0.93 1.31 1.50 2.59 2.68 3.56 3.66 3.85
Z: -0.49 -0.46 -0.40 -0.34 -0.27 -0.22 -0.16 -0.04 1.11 1.21 1.43 2.58 2.67 3.54 3.69 3.88
R: -0.45 -0.42 -0.37 -0.34 -0.28 -0.26 -0.05 0.03 1.15 1.28 1.41 2.09 2.66 3.57 3.63 3.83
T: -0.49 -0.44 -0.40 -0.34 -0.25 -0.22 -0.15 -0.04 1.13 1.23 1.42 2.58 2.68 3.55 3.63 3.85
U: -0.48 -0.41 -0.36 -0.33 -0.29 -0.25 -0.05 0.02 1.17 1.25 1.40 2.09 2.65 3.58 3.65 3.85
V: -0.47 -0.46 -0.40 -0.34 -0.28 -0.21 -0.06 0.02 1.17 1.24 1.40 2.09 2.66 3.53 3.61 3.89
0.2 of the way from Γ to X: -0.50 -0.44 -0.40 -0.35 -0.28 -0.18 -0.12 -0.06 0.95 1.32 1.47 2.54 2.67 3.56 3.67 3.83
0.4 of the way from Γ to X: -0.50 -0.44 -0.41 -0.35 -0.30 -0.19 -0.10 -0.05 1.01 1.31 1.46 2.42 2.67 3.56 3.66 3.83
0.6 of the way from Γ to X: -0.49 -0.46 -0.41 -0.35 -0.32 -0.20 -0.08 -0.01 1.10 1.28 1.44 2.26 2.67 3.57 3.65 3.82
0.8 of the way from Γ to X: -0.51 -0.46 -0.41 -0.35 -0.33 -0.21 -0.08 0.01 1.17 1.26 1.43 2.13 2.66 3.58 3.64 3.80
0.2 of the way from Y to Γ: -0.51 -0.44 -0.40 -0.37 -0.28 -0.17 -0.14 -0.07 0.93 1.31 1.50 2.59 2.67 3.56 3.66 3.84
0.4 of the way from Y to Γ: -0.50 -0.44 -0.40 -0.36 -0.28 -0.18 -0.14 -0.07 0.93 1.32 1.50 2.59 2.67 3.56 3.67 3.84
0.6 of the way from Y to Γ: -0.49 -0.45 -0.40 -0.35 -0.28 -0.18 -0.14 -0.07 0.93 1.32 1.49 2.59 2.67 3.56 3.67 3.83
0.8 of the way from Y to Γ: -0.49 -0.45 -0.40 -0.34 -0.27 -0.18 -0.14 -0.07 0.93 1.33 1.48 2.59 2.67 3.56 3.68 3.83
0.2 of the way from Γ to Z: -0.48 -0.45 -0.40 -0.34 -0.27 -0.18 -0.14 -0.06 0.94 1.32 1.47 2.59 2.67 3.56 3.68 3.83
0.4 of the way from Γ to Z: -0.48 -0.44 -0.40 -0.34 -0.27 -0.19 -0.15 -0.06 0.97 1.31 1.46 2.59 2.67 3.55 3.68 3.84
0.6 of the way from Γ to Z: -0.48 -0.45 -0.40 -0.34 -0.27 -0.20 -0.15 -0.05 1.02 1.28 1.44 2.59 2.67 3.55 3.69 3.86
0.8 of the way from Γ to Z: -0.48 -0.46 -0.40 -0.34 -0.27 -0.22 -0.16 -0.04 1.08 1.24 1.43 2.58 2.67 3.54 3.69 3.87
0.2 of the way from R to Γ: -0.47 -0.42 -0.38 -0.34 -0.28 -0.24 -0.05 0.01 1.13 1.29 1.42 2.14 2.66 3.56 3.63 3.85
0.4 of the way from R to Γ: -0.49 -0.42 -0.39 -0.33 -0.30 -0.22 -0.06 -0.02 1.07 1.30 1.43 2.26 2.66 3.56 3.64 3.86
0.6 of the way from R to Γ: -0.49 -0.41 -0.39 -0.34 -0.30 -0.20 -0.09 -0.05 1.00 1.32 1.45 2.42 2.66 3.56 3.65 3.85
0.8 of the way from R to Γ: -0.49 -0.42 -0.40 -0.34 -0.28 -0.19 -0.12 -0.06 0.95 1.33 1.47 2.54 2.66 3.56 3.67 3.83
0.2 of the way from Γ to T: -0.48 -0.45 -0.40 -0.34 -0.27 -0.18 -0.14 -0.06 0.94 1.32 1.47 2.59 2.67 3.56 3.67 3.83
0.4 of the way from Γ to T: -0.49 -0.44 -0.40 -0.35 -0.27 -0.19 -0.15 -0.05 0.98 1.31 1.46 2.59 2.67 3.55 3.66 3.83
0.6 of the way from Γ to T: -0.49 -0.45 -0.40 -0.34 -0.26 -0.20 -0.15 -0.04 1.04 1.29 1.44 2.58 2.67 3.55 3.65 3.84
0.8 of the way from Γ to T: -0.49 -0.44 -0.40 -0.34 -0.26 -0.21 -0.15 -0.04 1.10 1.25 1.42 2.58 2.67 3.55 3.64 3.85
0.2 of the way from U to Γ: -0.47 -0.41 -0.37 -0.34 -0.30 -0.23 -0.05 0.01 1.14 1.26 1.41 2.14 2.65 3.58 3.65 3.84
0.4 of the way from U to Γ: -0.47 -0.42 -0.39 -0.33 -0.32 -0.21 -0.07 -0.02 1.08 1.28 1.43 2.26 2.67 3.57 3.67 3.84
0.6 of the way from U to Γ: -0.49 -0.43 -0.40 -0.34 -0.31 -0.20 -0.09 -0.05 1.01 1.31 1.46 2.42 2.67 3.57 3.67 3.84
0.8 of the way from U to Γ: -0.49 -0.44 -0.40 -0.34 -0.28 -0.19 -0.12 -0.06 0.95 1.32 1.47 2.54 2.67 3.56 3.68 3.83
0.2 of the way from Γ to V: -0.50 -0.42 -0.40 -0.35 -0.28 -0.18 -0.12 -0.06 0.95 1.32 1.48 2.54 2.67 3.56 3.67 3.83
0.4 of the way from Γ to V: -0.49 -0.41 -0.40 -0.36 -0.29 -0.18 -0.10 -0.05 1.00 1.31 1.46 2.42 2.66 3.55 3.65 3.85
0.6 of the way from Γ to V: -0.49 -0.43 -0.40 -0.36 -0.30 -0.19 -0.08 -0.02 1.07 1.29 1.44 2.26 2.66 3.54 3.63 3.88
0.8 of the way from Γ to V: -0.48 -0.45 -0.40 -0.34 -0.29 -0.21 -0.07 0.01 1.14 1.26 1.42 2.14 2.66 3.53 3.62 3.89
The density of states per eV and atom, smeared by 0.1 eV, against the energy in eV from the valence top. An orbital's share counts only what lies in the atoms' spheres. Energies with no states are left out. Columns: total, Br p, Br d, Rb d, Sb s, Sb p.
-8.0: 0.17 0.02 0.00 0.00 0.08 0.00
-5.0: 0.03 0.01 0.00 0.00 0.00 0.00
-4.8: 0.30 0.16 0.00 0.00 0.00 0.02
-4.6: 0.46 0.21 0.00 0.00 0.00 0.05
-4.4: 0.86 0.35 0.00 0.00 0.00 0.13
-4.2: 0.88 0.36 0.01 0.00 0.00 0.14
-4.0: 0.50 0.21 0.00 0.00 0.00 0.07
-3.8: 0.04 0.02 0.00 0.00 0.00 0.01
-3.6: 0.31 0.13 0.00 0.00 0.00 0.04
-3.4: 0.55 0.23 0.00 0.00 0.00 0.07
-3.2: 0.26 0.11 0.00 0.00 0.00 0.03
-3.0: 0.33 0.15 0.00 0.00 0.00 0.02
-2.8: 0.56 0.27 0.00 0.00 0.00 0.02
-2.6: 0.75 0.37 0.00 0.00 0.00 0.01
-2.4: 1.07 0.55 0.00 0.00 0.00 0.01
-2.2: 1.04 0.55 0.00 0.00 0.00 0.01
-2.0: 1.01 0.55 0.00 0.00 0.00 0.01
-1.8: 1.05 0.59 0.00 0.00 0.00 0.01
-1.6: 1.36 0.78 0.00 0.00 0.00 0.01
-1.4: 1.58 0.93 0.00 0.00 0.00 0.01
-1.2: 1.56 0.94 0.00 0.00 0.00 0.01
-1.0: 1.75 1.08 0.00 0.00 0.01 0.01
-0.8: 1.82 1.15 0.00 0.00 0.01 0.01
-0.6: 1.62 1.04 0.00 0.00 0.01 0.01
-0.4: 1.17 0.74 0.00 0.00 0.01 0.01
-0.2: 0.67 0.43 0.00 0.00 0.01 0.01
0.0: 0.38 0.25 0.00 0.00 0.00 0.00
0.2: 0.03 0.02 0.00 0.00 0.00 0.00
0.8: 0.02 0.01 0.00 0.00 0.00 0.00
1.0: 0.13 0.06 0.00 0.00 0.02 0.00
1.2: 0.32 0.17 0.00 0.00 0.06 0.00
1.4: 0.31 0.16 0.00 0.00 0.06 0.00
1.6: 0.06 0.03 0.00 0.00 0.01 0.00
2.0: 0.01 0.01 0.00 0.00 0.00 0.00
2.2: 0.15 0.10 0.00 0.00 0.00 0.00
2.4: 0.05 0.03 0.00 0.00 0.00 0.00
2.6: 0.25 0.17 0.01 0.00 0.00 0.00
2.8: 0.09 0.06 0.00 0.00 0.00 0.00
3.4: 0.08 0.01 0.00 0.00 0.00 0.02
3.6: 0.40 0.08 0.01 0.00 0.01 0.12
3.8: 0.30 0.06 0.01 0.00 0.01 0.09
4.0: 0.40 0.09 0.01 0.00 0.01 0.12
4.2: 0.22 0.05 0.01 0.00 0.00 0.07
4.4: 0.22 0.05 0.01 0.00 0.01 0.07
4.6: 0.34 0.07 0.02 0.00 0.00 0.11
4.8: 0.49 0.11 0.02 0.00 0.00 0.17
5.0: 0.59 0.14 0.03 0.00 0.00 0.20
5.2: 0.51 0.12 0.03 0.00 0.00 0.17
5.4: 0.52 0.13 0.03 0.00 0.00 0.18
5.6: 0.08 0.02 0.00 0.00 0.00 0.03
5.8: 0.02 0.00 0.00 0.00 0.00 0.00
6.0: 0.03 0.00 0.00 0.00 0.00 0.00
6.2: 0.11 0.01 0.00 0.00 0.00 0.00
6.4: 0.15 0.01 0.00 0.00 0.00 0.00
6.6: 0.07 0.00 0.00 0.00 0.00 0.00
6.8: 0.25 0.02 0.01 0.01 0.00 0.00
7.0: 0.37 0.02 0.02 0.02 0.00 0.00
7.2: 0.33 0.02 0.02 0.02 0.00 0.00
7.4: 0.46 0.02 0.03 0.04 0.00 0.00
7.6: 0.64 0.03 0.04 0.06 0.00 0.01
7.8: 0.81 0.04 0.06 0.08 0.00 0.01
8.0: 0.96 0.05 0.07 0.09 0.00 0.01
8.2: 0.95 0.05 0.07 0.09 0.00 0.01
8.4: 0.97 0.06 0.08 0.09 0.00 0.01
8.6: 0.98 0.06 0.09 0.08 0.00 0.01
8.8: 0.99 0.06 0.10 0.07 0.00 0.01
9.0: 1.02 0.07 0.10 0.07 0.00 0.01
9.2: 1.07 0.08 0.11 0.07 0.00 0.01
9.4: 1.06 0.08 0.11 0.07 0.00 0.01
9.6: 0.95 0.07 0.10 0.07 0.00 0.01
9.8: 0.95 0.07 0.10 0.07 0.00 0.01
10.0: 0.97 0.08 0.11 0.07 0.00 0.01
10.2: 0.96 0.07 0.11 0.06 0.00 0.01

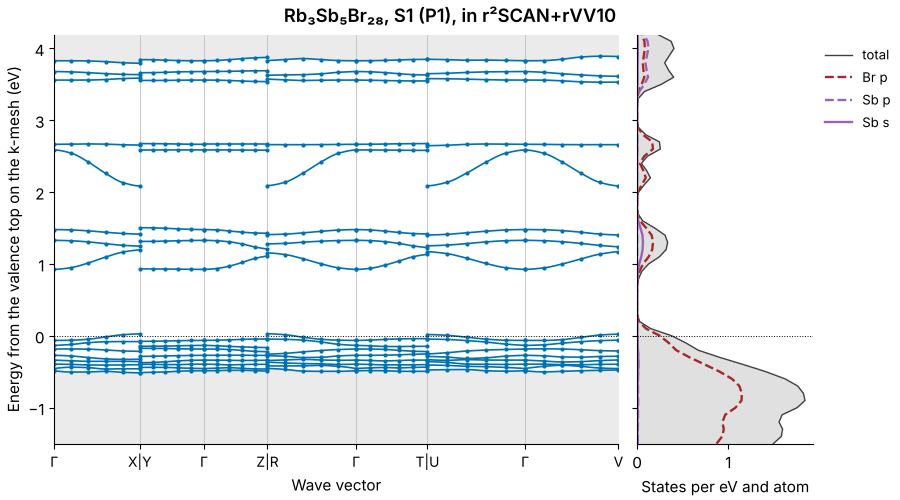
Bands and density of states of S1, in its cell of 36 atoms. The gap is 0.93 eV on the k-mesh, which misses an edge, and 0.90 eV along this path. On the mesh the valence top has most weight on Br p, and the conduction bottom on Br p. Dots are calculated levels and lines join them in order of energy; only 16 bands round the valence top were kept, and any others lie in the grey areas.

S161, an ordered state, has 36 atoms in the cell that was calculated.
Its relaxation, from the learned potential's structure, with the volume in Å³/atom, the pressure in GPa, the largest force in eV/Å and the energy in meV/atom above the last step's:
35.550 +1.03 0.444 +4.79
36.266 +0.85 0.449 +4.77
36.196 +0.23 0.151 +0.77
36.019 +0.07 0.135 +0.21
36.019 +0.06 0.135 +0.21
35.303 +0.29 0.139 +0.63
35.955 +0.04 0.109 +0.12
35.978 0.00 0.022 0.00
Relaxed:
P1; a 11.507, b 11.767, c 12.035, α 78.3, β 63.5, γ 62.6
Rb 0.220 0.261 0.369
Rb 0.645 0.619 0.226
Rb 0.033 0.999 0.951
Sb 0.479 0.683 0.911
Sb 0.947 0.007 0.623
Sb 0.653 0.973 0.292
Sb 0.096 0.315 0.034
Sb 0.302 0.536 0.600
Br 0.937 0.563 0.546
Br 0.740 0.974 0.636
Br 0.813 0.840 0.090
Br 0.336 0.296 0.009
Br 0.969 0.432 0.246
Br 0.443 0.940 0.293
Br 0.778 0.146 0.825
Br 0.690 0.705 0.909
Br 0.344 0.737 0.139
Br 0.903 0.204 0.485
Br 0.480 0.101 0.496
Br 0.038 0.535 0.929
Br 0.206 0.208 0.817
Br 0.722 0.763 0.417
Br 0.124 0.853 0.435
Br 0.630 0.455 0.844
Br 0.390 0.470 0.375
Br 0.483 0.340 0.654
Br 0.047 0.403 0.667
Br 0.443 0.666 0.546
Br 0.156 0.092 0.134
Br 0.584 0.181 0.165
Br 0.853 0.325 0.066
Br 0.860 0.008 0.281
Br 0.444 0.866 0.765
Br 0.004 0.809 0.768
Br 0.261 0.664 0.921
Br 0.159 0.034 0.623
Rb has 9 or 10 Br at 3.43–3.91 Å; Sb has 3 to 6 Br at 2.49–2.63 Å; Br–Br contacts of 2.36 Å.
By those neighbours, the Rb polyhedra share corners with one another and form a three-dimensional network; no two Sb share an anion. All the bonds between cations and anions together form a three-dimensional network.

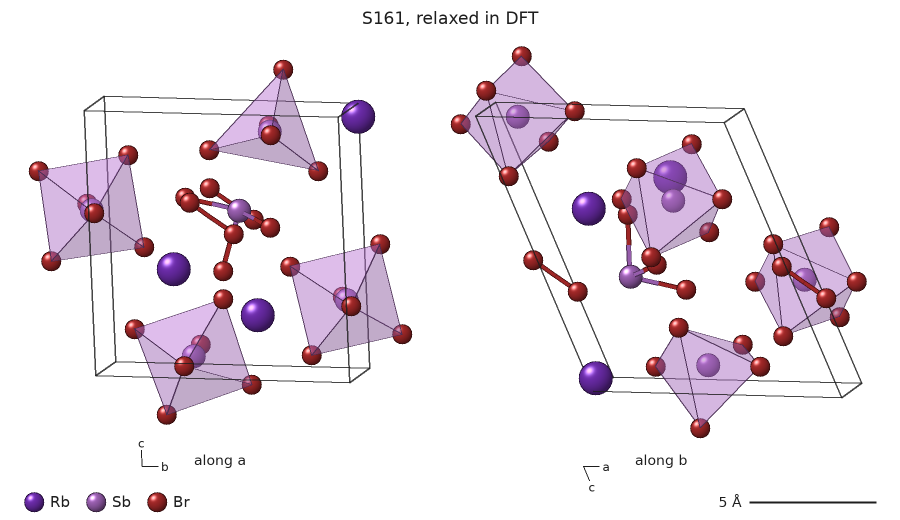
S161, relaxed in DFT, seen along a (left) and along b (right), with its conventional cell outlined. Polyhedra are drawn round Sb where four to nine neighbours enclose it, and the bonds of Rb are left out.

Volume 35.98 Å³/atom. Energy +13.2 meV/atom above DFT's lowest, where the learned potential had +13.2 above its own lowest of these.
On the final k-mesh, 3×3×2, the largest force is 0.019 eV/Å.
The gap is 0.80 eV, and the smallest direct one 0.82 eV.
The valence top lies at k = (0.333, 0.333, 0.000) in the calculated cell's axes, and is 88% Br p, 6% Sb s and 5% Sb p. Its inverse masses along x, y and z are 0.03, 0.11 and 0.28 per electron mass.
The conduction bottom lies at k = (0.000, 0.000, 0.000) in the calculated cell's axes, and is 67% Br p, 27% Sb s and 4% Br s. Its inverse masses along x, y and z are 1.56, 1.78 and 1.49 per electron mass.
The relaxation and the bands in r²SCAN+rVV10 took 12349 s on 16 CPU cores (Intel(R) Xeon(R) Processor), not counting earlier runs of it.
In our DFT code, on that code's own k-mesh, r²SCAN without rVV10 gives a gap of 0.81 eV and the hybrid with 23.2% exact exchange 2.11 eV. That share is 1/ε∞, with ε∞ = 4.31 from r²SCAN's linear response for S1, since this one's own ε∞ wasn't calculated. Adding the shift gives 2.11 eV.
The density of states per eV and atom, smeared by 0.1 eV, against the energy in eV from the valence top. An orbital's share counts only what lies in the atoms' spheres. Energies with no states are left out. Columns: total, Br p, Br d, Rb d, Sb s, Sb p.
-8.0: 0.19 0.02 0.00 0.00 0.08 0.00
-7.8: 0.08 0.01 0.00 0.00 0.03 0.00
-5.0: 0.01 0.00 0.00 0.00 0.00 0.00
-4.8: 0.18 0.09 0.00 0.00 0.00 0.01
-4.6: 0.53 0.23 0.00 0.00 0.00 0.07
-4.4: 0.64 0.26 0.00 0.00 0.00 0.10
-4.2: 0.71 0.28 0.00 0.00 0.00 0.12
-4.0: 0.83 0.33 0.01 0.00 0.00 0.14
-3.8: 0.66 0.26 0.00 0.00 0.00 0.11
-3.6: 0.06 0.02 0.00 0.00 0.00 0.01
-3.4: 0.14 0.06 0.00 0.00 0.00 0.02
-3.2: 0.34 0.14 0.00 0.00 0.00 0.05
-3.0: 0.24 0.10 0.00 0.00 0.00 0.02
-2.8: 0.29 0.14 0.00 0.00 0.00 0.01
-2.6: 0.30 0.15 0.00 0.00 0.00 0.00
-2.4: 1.03 0.53 0.00 0.00 0.00 0.01
-2.2: 1.21 0.64 0.00 0.00 0.00 0.01
-2.0: 1.08 0.58 0.00 0.00 0.00 0.01
-1.8: 1.14 0.63 0.00 0.00 0.00 0.01
-1.6: 1.26 0.73 0.00 0.00 0.00 0.01
-1.4: 1.44 0.84 0.00 0.00 0.00 0.01
-1.2: 1.58 0.94 0.00 0.00 0.00 0.01
-1.0: 1.65 1.00 0.00 0.00 0.00 0.01
-0.8: 1.83 1.14 0.00 0.00 0.00 0.01
-0.6: 1.79 1.14 0.00 0.00 0.00 0.01
-0.4: 1.46 0.94 0.00 0.00 0.00 0.00
-0.2: 1.10 0.72 0.00 0.00 0.00 0.00
0.0: 0.42 0.26 0.00 0.00 0.01 0.01
0.2: 0.02 0.01 0.00 0.00 0.00 0.00
0.8: 0.02 0.01 0.00 0.00 0.00 0.00
1.0: 0.13 0.06 0.00 0.00 0.02 0.00
1.2: 0.29 0.15 0.00 0.00 0.05 0.00
1.4: 0.31 0.16 0.00 0.00 0.06 0.00
1.6: 0.24 0.12 0.00 0.00 0.05 0.00
1.8: 0.11 0.06 0.00 0.00 0.02 0.00
2.2: 0.05 0.03 0.00 0.00 0.00 0.00
2.4: 0.21 0.14 0.00 0.00 0.00 0.00
2.6: 0.02 0.01 0.00 0.00 0.00 0.00
3.6: 0.02 0.00 0.00 0.00 0.00 0.01
3.8: 0.23 0.05 0.01 0.00 0.00 0.07
4.0: 0.33 0.07 0.01 0.00 0.00 0.10
4.2: 0.33 0.07 0.01 0.00 0.00 0.10
4.4: 0.44 0.10 0.02 0.00 0.01 0.13
4.6: 0.29 0.06 0.01 0.00 0.00 0.09
4.8: 0.35 0.07 0.02 0.00 0.00 0.12
5.0: 0.34 0.07 0.02 0.00 0.00 0.12
5.2: 0.49 0.12 0.02 0.00 0.00 0.17
5.4: 0.64 0.16 0.03 0.00 0.00 0.22
5.6: 0.55 0.14 0.03 0.00 0.00 0.19
5.8: 0.17 0.04 0.01 0.00 0.00 0.06
6.0: 0.02 0.00 0.00 0.00 0.00 0.00
6.2: 0.09 0.01 0.00 0.00 0.00 0.00
6.4: 0.11 0.01 0.00 0.00 0.00 0.00
6.6: 0.10 0.01 0.00 0.00 0.00 0.00
6.8: 0.22 0.01 0.01 0.00 0.00 0.00
7.0: 0.23 0.01 0.01 0.01 0.00 0.00
7.2: 0.45 0.02 0.02 0.02 0.00 0.00
7.4: 0.55 0.03 0.03 0.03 0.00 0.01
7.6: 0.64 0.03 0.04 0.05 0.00 0.01
7.8: 0.63 0.03 0.04 0.05 0.00 0.01
8.0: 0.79 0.04 0.06 0.08 0.00 0.01
8.2: 0.88 0.04 0.07 0.08 0.00 0.01

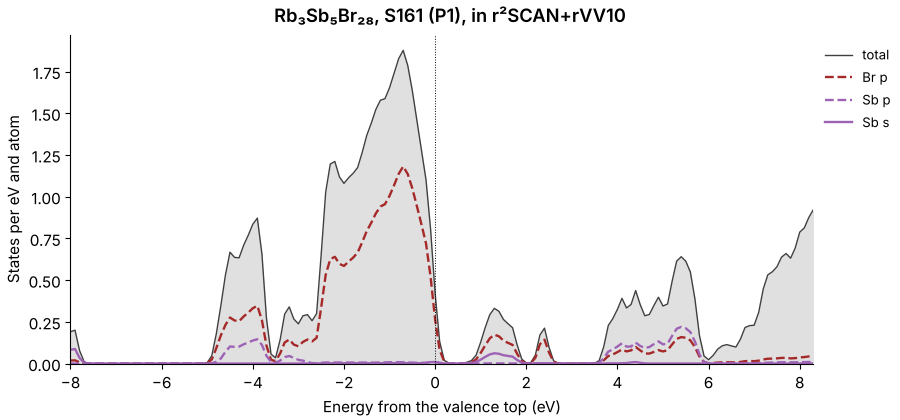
Density of states of S161, smeared by 0.1 eV. The gap on the k-mesh is 0.80 eV. The valence top has most weight on Br p, and the conduction bottom on Br p. No bands along a path were calculated for this cell of 36 atoms.

S2, an ordered state, has 36 atoms in the cell that was calculated.
Its relaxation, from the learned potential's structure, with the volume in Å³/atom, the pressure in GPa, the largest force in eV/Å and the energy in meV/atom above the last step's:
34.471 +0.99 0.409 +5.01
35.165 +0.76 0.406 +4.90
35.049 +0.47 0.255 +1.53
34.909 -0.08 0.132 +0.66
34.931 -0.03 0.057 +0.09
34.937 +0.05 0.046 +0.04
34.908 +0.04 0.036 0.00
Relaxed:
P1; a 9.177, b 12.791, c 12.816, α 64.7, β 71.6, γ 70.8
Rb 0.490 0.143 0.207
Rb 0.851 0.638 0.971
Rb 0.198 0.947 0.012
Sb 0.705 0.042 0.882
Sb 0.804 0.450 0.740
Sb 0.993 0.039 0.340
Sb 0.327 0.544 0.108
Sb 0.416 0.606 0.468
Br 0.750 0.199 0.679
Br 0.743 0.668 0.708
Br 0.888 0.918 0.274
Br 0.616 0.426 0.048
Br 0.314 0.392 0.318
Br 0.704 0.160 0.388
Br 0.034 0.402 0.839
Br 0.594 0.925 0.815
Br 0.670 0.883 0.094
Br 0.966 0.470 0.537
Br 0.094 0.169 0.395
Br 0.447 0.671 0.160
Br 0.347 0.697 0.897
Br 0.961 0.887 0.548
Br 0.365 0.259 0.609
Br 0.424 0.162 0.937
Br 0.627 0.720 0.397
Br 0.183 0.139 0.704
Br 0.405 0.537 0.687
Br 0.610 0.420 0.443
Br 0.218 0.419 0.050
Br 0.014 0.193 0.126
Br 0.046 0.662 0.167
Br 0.279 0.926 0.281
Br 0.988 0.916 0.836
Br 0.336 0.864 0.611
Br 0.818 0.147 0.963
Br 0.512 0.990 0.511
Rb has 9 or 11 Br at 3.54–3.91 Å; Sb has 3 or 6 Br at 2.51–2.64 Å; Br–Br contacts of 2.32–2.35 Å.
By those neighbours, the Rb polyhedra share corners and edges with one another and form sheets; no two Sb share an anion. All the bonds between cations and anions together form isolated groups and sheets.

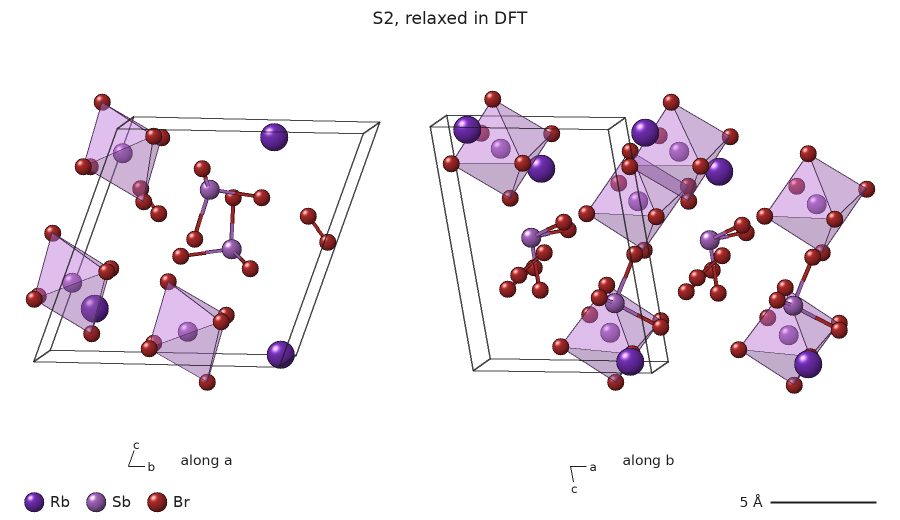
S2, relaxed in DFT, seen along a (left) and along b (right), with its conventional cell outlined. Polyhedra are drawn round Sb where four to nine neighbours enclose it, and the bonds of Rb are left out.

Volume 34.91 Å³/atom. Energy +1.5 meV/atom above DFT's lowest, where the learned potential had +0.6 above its own lowest of these.
On the final k-mesh, 3×2×2, the largest force is 0.050 eV/Å.
The gap is 0.90 eV, and the smallest direct one 0.99 eV.
The valence top lies at k = (0.333, 0.500, 0.500) in the calculated cell's axes, and is 98% Br p. Its inverse masses along x, y and z are 0.21, 0.35 and 0.09 per electron mass.
The conduction bottom lies at k = (0.000, 0.000, 0.000) in the calculated cell's axes, and is 68% Br p and 26% Sb s. Its inverse masses along x, y and z are 1.16, 1.44 and 0.24 per electron mass.
The relaxation and the bands in r²SCAN+rVV10 took 6566 s on 16 CPU cores (Intel(R) Xeon(R) Processor).
In our DFT code, on that code's own k-mesh, r²SCAN without rVV10 gives a gap of 0.90 eV and the hybrid with 23.2% exact exchange 2.29 eV. That share is 1/ε∞, with ε∞ = 4.31 from r²SCAN's linear response for S1, since this one's own ε∞ wasn't calculated. Adding the shift gives 2.29 eV.
The density of states per eV and atom, smeared by 0.1 eV, against the energy in eV from the valence top. An orbital's share counts only what lies in the atoms' spheres. Energies with no states are left out. Columns: total, Br p, Br d, Rb d, Sb s, Sb p.
-8.0: 0.11 0.01 0.00 0.00 0.05 0.00
-5.0: 0.02 0.01 0.00 0.00 0.00 0.00
-4.8: 0.28 0.14 0.00 0.00 0.00 0.02
-4.6: 0.59 0.27 0.00 0.00 0.00 0.06
-4.4: 0.98 0.40 0.01 0.00 0.00 0.14
-4.2: 0.90 0.37 0.01 0.00 0.00 0.14
-4.0: 0.29 0.12 0.00 0.00 0.00 0.05
-3.8: 0.02 0.01 0.00 0.00 0.00 0.00
-3.6: 0.38 0.16 0.00 0.00 0.00 0.05
-3.4: 0.62 0.26 0.00 0.00 0.00 0.08
-3.2: 0.15 0.07 0.00 0.00 0.00 0.02
-3.0: 0.45 0.20 0.00 0.00 0.00 0.02
-2.8: 0.57 0.28 0.00 0.00 0.00 0.02
-2.6: 0.74 0.37 0.00 0.00 0.00 0.01
-2.4: 1.06 0.55 0.00 0.00 0.00 0.01
-2.2: 1.04 0.56 0.00 0.00 0.00 0.01
-2.0: 1.01 0.56 0.00 0.00 0.00 0.01
-1.8: 1.15 0.65 0.00 0.00 0.00 0.01
-1.6: 1.39 0.80 0.00 0.00 0.00 0.01
-1.4: 1.67 0.99 0.00 0.00 0.00 0.01
-1.2: 1.59 0.96 0.00 0.00 0.00 0.01
-1.0: 1.77 1.09 0.00 0.00 0.01 0.01
-0.8: 1.76 1.11 0.00 0.00 0.01 0.01
-0.6: 1.50 0.96 0.00 0.00 0.01 0.01
-0.4: 0.93 0.59 0.00 0.00 0.01 0.01
-0.2: 0.71 0.46 0.00 0.00 0.01 0.01
0.0: 0.36 0.24 0.00 0.00 0.00 0.00
0.2: 0.02 0.01 0.00 0.00 0.00 0.00
0.8: 0.02 0.01 0.00 0.00 0.00 0.00
1.0: 0.13 0.07 0.00 0.00 0.02 0.00
1.2: 0.35 0.18 0.00 0.00 0.07 0.00
1.4: 0.31 0.16 0.00 0.00 0.06 0.00
1.6: 0.02 0.01 0.00 0.00 0.00 0.00
2.4: 0.17 0.12 0.00 0.00 0.00 0.00
2.6: 0.31 0.21 0.01 0.00 0.00 0.00
2.8: 0.06 0.04 0.00 0.00 0.00 0.00
3.4: 0.08 0.01 0.00 0.00 0.00 0.02
3.6: 0.42 0.08 0.01 0.00 0.00 0.13
3.8: 0.38 0.08 0.01 0.00 0.01 0.11
4.0: 0.53 0.12 0.01 0.00 0.01 0.16
4.2: 0.25 0.06 0.01 0.00 0.01 0.07
4.4: 0.04 0.01 0.00 0.00 0.00 0.01
4.6: 0.36 0.08 0.02 0.00 0.00 0.12
4.8: 0.47 0.10 0.02 0.00 0.00 0.16
5.0: 0.49 0.12 0.02 0.00 0.00 0.17
5.2: 0.62 0.15 0.03 0.00 0.00 0.21
5.4: 0.45 0.11 0.02 0.00 0.00 0.15
5.6: 0.08 0.02 0.00 0.00 0.00 0.03
5.8: 0.03 0.00 0.00 0.00 0.00 0.00
6.0: 0.06 0.00 0.00 0.00 0.00 0.00
6.2: 0.14 0.01 0.00 0.00 0.00 0.00
6.4: 0.08 0.01 0.00 0.00 0.00 0.00
6.6: 0.10 0.01 0.00 0.00 0.00 0.00
6.8: 0.36 0.02 0.01 0.01 0.00 0.00
7.0: 0.29 0.02 0.01 0.01 0.00 0.00
7.2: 0.33 0.02 0.02 0.02 0.00 0.00
7.4: 0.47 0.02 0.03 0.04 0.00 0.01
7.6: 0.79 0.04 0.05 0.08 0.00 0.01
7.8: 0.93 0.05 0.06 0.10 0.00 0.01
8.0: 0.88 0.05 0.07 0.09 0.00 0.01

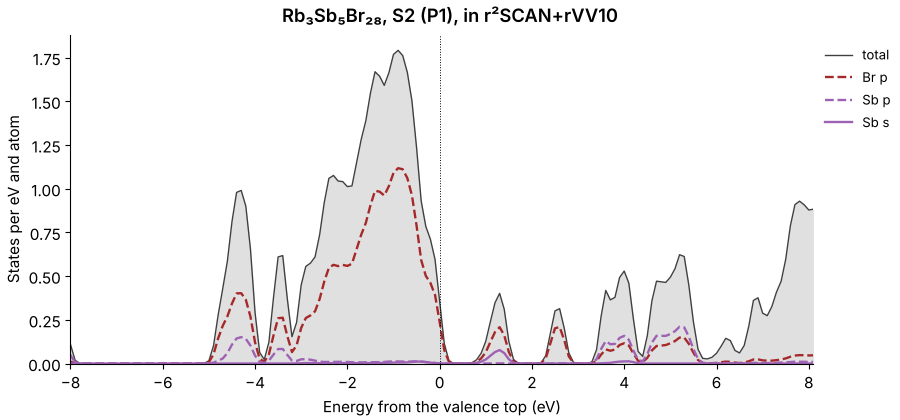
Density of states of S2, smeared by 0.1 eV. The gap on the k-mesh is 0.90 eV. The valence top has most weight on Br p, and the conduction bottom on Br p. No bands along a path were calculated for this cell of 36 atoms.

S22, an ordered state, has 36 atoms in the cell that was calculated.
Its relaxation, from the learned potential's structure, with the volume in Å³/atom, the pressure in GPa, the largest force in eV/Å and the energy in meV/atom above the last step's:
34.105 +0.98 0.414 +5.63
34.792 +0.70 0.417 +5.55
34.666 +0.41 0.251 +2.35
34.673 -0.21 0.197 +1.77
34.664 -0.14 0.078 +1.03
34.540 +0.02 0.124 +0.54
34.418 +0.14 0.180 +0.29
34.490 +0.05 0.142 +0.29
34.575 -0.09 0.141 +0.08
34.619 -0.12 0.171 +0.06
34.619 -0.12 0.174 +0.39
33.931 +0.12 0.176 +0.60
34.399 +0.03 0.032 0.00
Relaxed:
P1; a 9.754, b 12.469, c 12.726, α 61.6, β 69.2, γ 69.0
Rb 0.803 0.926 0.783
Rb 0.445 0.515 0.882
Rb 0.093 0.069 0.056
Sb 0.577 0.028 0.131
Sb 0.093 0.399 0.367
Sb 0.315 0.974 0.707
Sb 0.939 0.501 0.908
Sb 0.499 0.405 0.540
Br 0.580 0.869 0.355
Br 0.922 0.603 0.272
Br 0.420 0.085 0.779
Br 0.050 0.629 0.952
Br 0.957 0.668 0.686
Br 0.258 0.815 0.935
Br 0.329 0.451 0.199
Br 0.302 0.140 0.192
Br 0.587 0.185 0.901
Br 0.411 0.604 0.580
Br 0.204 0.872 0.634
Br 0.206 0.367 0.854
Br 0.923 0.338 0.133
Br 0.055 0.121 0.741
Br 0.578 0.514 0.313
Br 0.482 0.880 0.098
Br 0.757 0.346 0.591
Br 0.138 0.463 0.513
Br 0.683 0.136 0.463
Br 0.942 0.106 0.447
Br 0.670 0.621 0.976
Br 0.574 0.829 0.670
Br 0.835 0.378 0.850
Br 0.380 0.141 0.480
Br 0.675 0.173 0.161
Br 0.145 0.823 0.349
Br 0.849 0.917 0.054
Br 0.887 0.852 0.365
Rb has 9 or 12 Br at 3.53–4.04 Å; Sb has 3 or 6 Br at 2.48–2.65 Å; Br–Br contacts of 2.35–2.37 Å.
By those neighbours, the Rb polyhedra share corners and edges with one another and form sheets; no two Sb share an anion. All the bonds between cations and anions together form sheets.

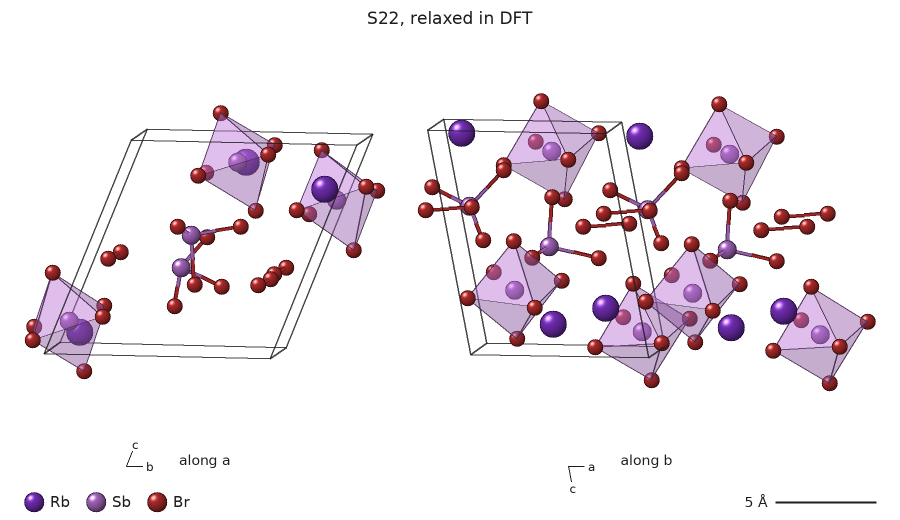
S22, relaxed in DFT, seen along a (left) and along b (right), with its conventional cell outlined. Polyhedra are drawn round Sb where four to nine neighbours enclose it, and the bonds of Rb are left out.

Volume 34.40 Å³/atom. Energy +4.4 meV/atom above DFT's lowest, where the learned potential had +3.2 above its own lowest of these.
On the final k-mesh, 3×2×2, the largest force is 0.040 eV/Å.
The gap is 0.87 eV, and direct.
The valence top lies at k = (0.000, 0.000, 0.000) in the calculated cell's axes, and is 97% Br p. Its inverse masses along x, y and z are 0.21, 0.22 and 0.05 per electron mass.
The conduction bottom lies at k = (0.000, 0.000, 0.000) in the calculated cell's axes, and is 68% Br p and 27% Sb s. Its inverse masses along x, y and z are 1.05, 0.89 and 0.35 per electron mass.
The relaxation and the bands in r²SCAN+rVV10 took 7984 s on 16 CPU cores (Intel(R) Xeon(R) Processor @ 2.80GHz), not counting earlier runs of it.
In our DFT code, on that code's own k-mesh, r²SCAN without rVV10 gives a gap of 0.89 eV and the hybrid with 23.2% exact exchange 2.33 eV. That share is 1/ε∞, with ε∞ = 4.31 from r²SCAN's linear response for S1, since this one's own ε∞ wasn't calculated. Adding the shift gives 2.31 eV.
The density of states per eV and atom, smeared by 0.1 eV, against the energy in eV from the valence top. An orbital's share counts only what lies in the atoms' spheres. Energies with no states are left out. Columns: total, Br p, Br d, Rb d, Sb s, Sb p.
-8.0: 0.22 0.02 0.00 0.00 0.10 0.00
-7.8: 0.01 0.00 0.00 0.00 0.01 0.00
-5.2: 0.01 0.00 0.00 0.00 0.00 0.00
-5.0: 0.17 0.09 0.00 0.00 0.00 0.01
-4.8: 0.17 0.08 0.00 0.00 0.00 0.01
-4.6: 0.69 0.30 0.00 0.00 0.00 0.09
-4.4: 1.01 0.41 0.01 0.00 0.00 0.15
-4.2: 0.82 0.33 0.01 0.00 0.00 0.13
-4.0: 0.19 0.08 0.00 0.00 0.00 0.03
-3.8: 0.07 0.03 0.00 0.00 0.00 0.01
-3.6: 0.35 0.15 0.00 0.00 0.00 0.05
-3.4: 0.43 0.18 0.00 0.00 0.00 0.05
-3.2: 0.38 0.17 0.00 0.00 0.00 0.04
-3.0: 0.43 0.21 0.00 0.00 0.00 0.02
-2.8: 0.55 0.26 0.00 0.00 0.00 0.02
-2.6: 0.92 0.46 0.00 0.00 0.00 0.02
-2.4: 1.05 0.54 0.00 0.00 0.00 0.01
-2.2: 0.98 0.53 0.00 0.00 0.00 0.01
-2.0: 1.04 0.58 0.00 0.00 0.00 0.01
-1.8: 1.23 0.70 0.00 0.00 0.00 0.01
-1.6: 1.43 0.83 0.00 0.00 0.00 0.01
-1.4: 1.49 0.88 0.00 0.00 0.00 0.01
-1.2: 1.54 0.93 0.00 0.00 0.00 0.01
-1.0: 1.68 1.04 0.00 0.00 0.00 0.01
-0.8: 1.73 1.09 0.00 0.00 0.01 0.01
-0.6: 1.53 0.98 0.00 0.00 0.01 0.01
-0.4: 1.05 0.68 0.00 0.00 0.01 0.01
-0.2: 0.71 0.45 0.00 0.00 0.01 0.01
0.0: 0.29 0.19 0.00 0.00 0.00 0.00
0.2: 0.02 0.01 0.00 0.00 0.00 0.00
0.8: 0.04 0.02 0.00 0.00 0.01 0.00
1.0: 0.25 0.13 0.00 0.00 0.05 0.00
1.2: 0.39 0.20 0.00 0.00 0.07 0.00
1.4: 0.15 0.08 0.00 0.00 0.03 0.00
2.0: 0.03 0.02 0.00 0.00 0.00 0.00
2.2: 0.19 0.13 0.00 0.00 0.00 0.00
2.4: 0.18 0.12 0.00 0.00 0.00 0.00
2.6: 0.14 0.10 0.00 0.00 0.00 0.00
2.8: 0.01 0.01 0.00 0.00 0.00 0.00
3.2: 0.03 0.01 0.00 0.00 0.00 0.01
3.4: 0.15 0.03 0.00 0.00 0.00 0.05
3.6: 0.19 0.04 0.00 0.00 0.00 0.06
3.8: 0.25 0.05 0.01 0.00 0.00 0.07
4.0: 0.42 0.09 0.01 0.00 0.01 0.13
4.2: 0.37 0.08 0.01 0.00 0.01 0.11
4.4: 0.32 0.07 0.01 0.00 0.00 0.10
4.6: 0.33 0.07 0.01 0.00 0.00 0.11
4.8: 0.62 0.13 0.03 0.00 0.00 0.21
5.0: 0.76 0.17 0.04 0.00 0.00 0.26
5.2: 0.45 0.11 0.02 0.00 0.00 0.15
5.4: 0.24 0.06 0.01 0.00 0.00 0.09
5.6: 0.05 0.01 0.00 0.00 0.00 0.02
5.8: 0.02 0.00 0.00 0.00 0.00 0.00
6.0: 0.02 0.00 0.00 0.00 0.00 0.00
6.2: 0.08 0.01 0.00 0.00 0.00 0.00
6.4: 0.18 0.01 0.01 0.00 0.00 0.00
6.6: 0.09 0.01 0.00 0.00 0.00 0.00
6.8: 0.27 0.02 0.01 0.01 0.00 0.00
7.0: 0.32 0.02 0.02 0.02 0.00 0.00
7.2: 0.45 0.02 0.03 0.04 0.00 0.01
7.4: 0.67 0.03 0.04 0.06 0.00 0.01
7.6: 0.71 0.04 0.05 0.07 0.00 0.01
7.8: 0.79 0.04 0.06 0.07 0.00 0.01
8.0: 0.87 0.05 0.07 0.08 0.00 0.01

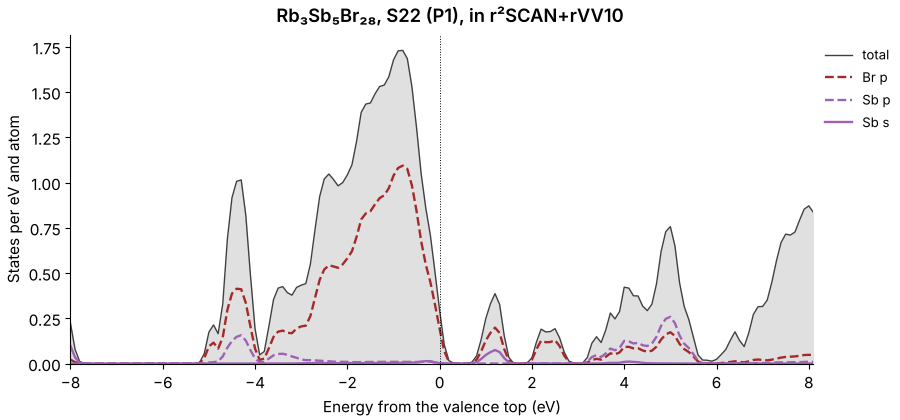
Density of states of S22, smeared by 0.1 eV. The gap on the k-mesh is 0.87 eV. The valence top has most weight on Br p, and the conduction bottom on Br p. No bands along a path were calculated for this cell of 36 atoms.

S3, an ordered state, has 36 atoms in the cell that was calculated.
Its relaxation, from the learned potential's structure, with the volume in Å³/atom, the pressure in GPa, the largest force in eV/Å and the energy in meV/atom above the last step's:
33.839 +1.02 0.402 +5.46
34.520 +0.76 0.400 +5.41
34.431 +0.45 0.234 +1.76
34.345 -0.12 0.134 +0.66
34.325 -0.09 0.108 +0.28
34.345 +0.01 0.080 +0.08
34.309 +0.01 0.034 0.00
Relaxed:
P1; a 9.378, b 12.458, c 12.651, α 65.3, β 70.8, γ 70.6
Rb 0.502 0.101 0.200
Rb 0.848 0.577 0.984
Rb 0.186 0.914 0.990
Sb 0.700 0.000 0.863
Sb 0.826 0.405 0.722
Sb 0.989 0.028 0.314
Sb 0.334 0.513 0.081
Sb 0.255 0.628 0.630
Br 0.746 0.156 0.656
Br 0.783 0.631 0.674
Br 0.006 0.171 0.093
Br 0.616 0.390 0.017
Br 0.328 0.362 0.295
Br 0.865 0.893 0.273
Br 0.067 0.363 0.805
Br 0.594 0.873 0.803
Br 0.673 0.840 0.080
Br 0.241 0.593 0.453
Br 0.962 0.888 0.532
Br 0.447 0.647 0.126
Br 0.354 0.666 0.864
Br 0.263 0.906 0.248
Br 0.476 0.442 0.679
Br 0.427 0.123 0.924
Br 0.672 0.602 0.345
Br 0.708 0.410 0.338
Br 0.420 0.784 0.530
Br 0.974 0.398 0.520
Br 0.226 0.382 0.029
Br 0.709 0.160 0.362
Br 0.057 0.630 0.147
Br 0.104 0.163 0.354
Br 0.982 0.862 0.819
Br 0.364 0.172 0.597
Br 0.820 0.108 0.940
Br 0.188 0.048 0.682
Rb has 10 or 11 Br at 3.51–4.03 Å; Sb has 3 or 6 Br at 2.49–2.66 Å; Br–Br contacts of 2.32–2.34 Å.
By those neighbours, the Rb polyhedra share corners and edges with one another and form sheets; no two Sb share an anion. All the bonds between cations and anions together form isolated groups and sheets.

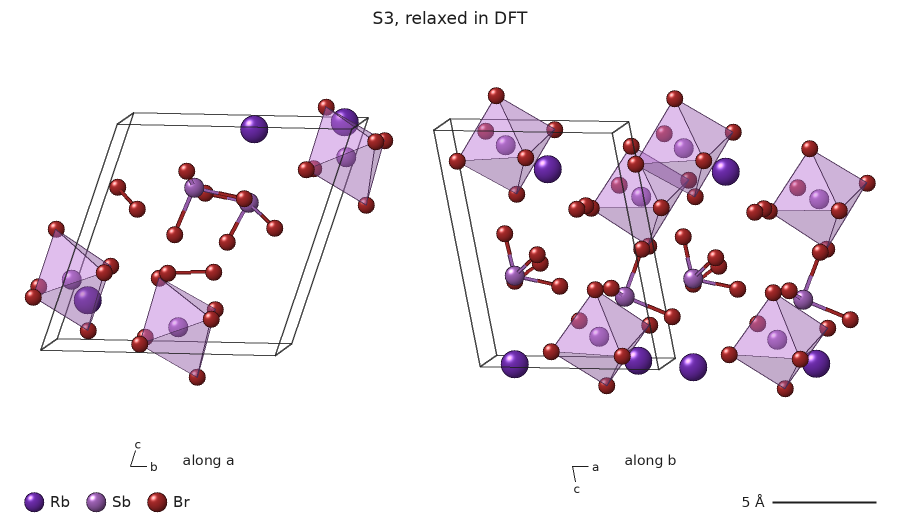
S3, relaxed in DFT, seen along a (left) and along b (right), with its conventional cell outlined. Polyhedra are drawn round Sb where four to nine neighbours enclose it, and the bonds of Rb are left out.

Volume 34.31 Å³/atom. Energy +2.0 meV/atom above DFT's lowest, where the learned potential had +0.7 above its own lowest of these.
On the final k-mesh, 3×2×2, the largest force is 0.062 eV/Å.
The gap is 0.92 eV, and the smallest direct one 0.99 eV.
The valence top lies at k = (0.333, 0.500, 0.500) in the calculated cell's axes, and is 93% Br p and 3% Sb s. Its inverse masses along x, y and z are 0.23, 0.28 and 0.13 per electron mass.
The conduction bottom lies at k = (0.000, 0.000, 0.500) in the calculated cell's axes, and is 70% Br p and 26% Sb s. Its inverse masses along x, y and z are 1.00, 0.94 and 0.13 per electron mass.
The relaxation and the bands in r²SCAN+rVV10 took 14008 s on 16 CPU cores (Intel(R) Xeon(R) Processor).
In our DFT code, on that code's own k-mesh, r²SCAN without rVV10 gives a gap of 0.92 eV and the hybrid with 23.2% exact exchange 2.21 eV. That share is 1/ε∞, with ε∞ = 4.31 from r²SCAN's linear response for S1, since this one's own ε∞ wasn't calculated. Adding the shift gives 2.21 eV.
The density of states per eV and atom, smeared by 0.1 eV, against the energy in eV from the valence top. An orbital's share counts only what lies in the atoms' spheres. Energies with no states are left out. Columns: total, Br p, Br d, Rb d, Sb s, Sb p.
-8.0: 0.29 0.03 0.00 0.00 0.13 0.00
-7.8: 0.09 0.01 0.00 0.00 0.04 0.00
-4.8: 0.19 0.10 0.00 0.00 0.00 0.01
-4.6: 0.65 0.30 0.00 0.00 0.00 0.06
-4.4: 0.87 0.36 0.01 0.00 0.00 0.13
-4.2: 0.89 0.36 0.01 0.00 0.00 0.14
-4.0: 0.43 0.18 0.00 0.00 0.00 0.06
-3.8: 0.03 0.01 0.00 0.00 0.00 0.00
-3.6: 0.14 0.06 0.00 0.00 0.00 0.02
-3.4: 0.48 0.20 0.00 0.00 0.00 0.07
-3.2: 0.44 0.19 0.00 0.00 0.00 0.06
-3.0: 0.30 0.13 0.00 0.00 0.00 0.02
-2.8: 0.70 0.34 0.00 0.00 0.00 0.02
-2.6: 0.86 0.44 0.00 0.00 0.00 0.01
-2.4: 1.02 0.52 0.00 0.00 0.00 0.01
-2.2: 0.96 0.50 0.00 0.00 0.00 0.01
-2.0: 0.92 0.51 0.00 0.00 0.00 0.01
-1.8: 1.13 0.64 0.00 0.00 0.00 0.01
-1.6: 1.34 0.77 0.00 0.00 0.00 0.01
-1.4: 1.47 0.86 0.00 0.00 0.00 0.01
-1.2: 1.54 0.92 0.00 0.00 0.00 0.01
-1.0: 1.64 1.00 0.00 0.00 0.00 0.01
-0.8: 1.72 1.08 0.00 0.00 0.00 0.01
-0.6: 1.62 1.04 0.00 0.00 0.01 0.01
-0.4: 1.18 0.75 0.00 0.00 0.01 0.01
-0.2: 0.99 0.63 0.00 0.00 0.01 0.01
0.0: 0.42 0.27 0.00 0.00 0.01 0.01
0.2: 0.02 0.01 0.00 0.00 0.00 0.00
0.8: 0.02 0.01 0.00 0.00 0.00 0.00
1.0: 0.13 0.07 0.00 0.00 0.02 0.00
1.2: 0.38 0.20 0.00 0.00 0.07 0.00
1.4: 0.28 0.15 0.00 0.00 0.05 0.00
1.6: 0.02 0.01 0.00 0.00 0.00 0.00
2.2: 0.01 0.01 0.00 0.00 0.00 0.00
2.4: 0.33 0.22 0.01 0.00 0.00 0.00
2.6: 0.21 0.14 0.01 0.00 0.00 0.00
3.4: 0.12 0.02 0.00 0.00 0.00 0.04
3.6: 0.12 0.02 0.00 0.00 0.00 0.04
3.8: 0.23 0.05 0.01 0.00 0.01 0.06
4.0: 0.42 0.09 0.01 0.00 0.01 0.12
4.2: 0.44 0.09 0.01 0.00 0.01 0.13
4.4: 0.24 0.05 0.01 0.00 0.00 0.08
4.6: 0.27 0.06 0.01 0.00 0.00 0.09
4.8: 0.56 0.12 0.03 0.00 0.00 0.19
5.0: 0.64 0.15 0.03 0.00 0.00 0.22
5.2: 0.59 0.15 0.03 0.00 0.00 0.20
5.4: 0.43 0.11 0.02 0.00 0.00 0.15
5.6: 0.10 0.03 0.00 0.00 0.00 0.04
5.8: 0.02 0.00 0.00 0.00 0.00 0.00
6.0: 0.02 0.00 0.00 0.00 0.00 0.00
6.2: 0.10 0.01 0.00 0.00 0.00 0.00
6.4: 0.15 0.01 0.00 0.00 0.00 0.00
6.6: 0.09 0.01 0.00 0.00 0.00 0.00
6.8: 0.24 0.02 0.01 0.01 0.00 0.00
7.0: 0.29 0.02 0.02 0.01 0.00 0.00
7.2: 0.33 0.02 0.02 0.03 0.00 0.00
7.4: 0.50 0.02 0.03 0.04 0.00 0.01
7.6: 0.79 0.04 0.05 0.08 0.00 0.01
7.8: 0.86 0.04 0.06 0.09 0.00 0.01
8.0: 0.82 0.04 0.06 0.08 0.00 0.01
8.2: 0.86 0.05 0.07 0.08 0.00 0.01

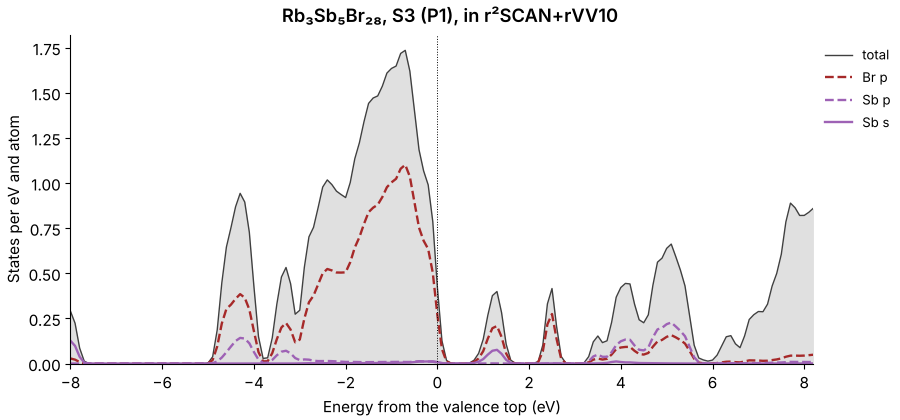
Density of states of S3, smeared by 0.1 eV. The gap on the k-mesh is 0.92 eV. The valence top has most weight on Br p, and the conduction bottom on Br p. No bands along a path were calculated for this cell of 36 atoms.

S4, an ordered state, has 36 atoms in the cell that was calculated.
Its relaxation, from the learned potential's structure, with the volume in Å³/atom, the pressure in GPa, the largest force in eV/Å and the energy in meV/atom above the last step's:
34.199 +1.02 0.467 +4.63
34.887 +0.76 0.460 +4.52
34.703 +0.32 0.177 +0.81
34.508 -0.01 0.121 +0.32
34.575 -0.07 0.092 +0.13
34.631 +0.02 0.044 +0.01
34.645 +0.02 0.031 0.00
Relaxed:
P1; a 9.324, b 12.616, c 12.728, α 65.6, β 69.3, γ 71.0
Rb 0.514 0.785 0.872
Rb 0.150 0.017 0.393
Rb 0.818 0.991 0.064
Sb 0.313 0.117 0.981
Sb 0.172 0.259 0.579
Sb 0.021 0.670 0.950
Sb 0.672 0.900 0.461
Sb 0.606 0.440 0.568
Br 0.271 0.328 0.833
Br 0.224 0.302 0.358
Br 0.999 0.890 0.804
Br 0.385 0.963 0.585
Br 0.677 0.686 0.613
Br 0.307 0.634 0.815
Br 0.923 0.181 0.626
Br 0.414 0.174 0.110
Br 0.342 0.897 0.131
Br 0.355 0.595 0.527
Br 0.054 0.457 0.089
Br 0.559 0.852 0.332
Br 0.659 0.115 0.312
Br 0.119 0.731 0.078
Br 0.547 0.283 0.520
Br 0.592 0.062 0.857
Br 0.406 0.570 0.281
Br 0.020 0.461 0.589
Br 0.788 0.514 0.369
Br 0.484 0.510 0.115
Br 0.777 0.949 0.593
Br 0.921 0.622 0.814
Br 0.954 0.834 0.345
Br 0.738 0.729 0.068
Br 0.030 0.157 0.117
Br 0.592 0.438 0.886
Br 0.196 0.047 0.868
Br 0.807 0.309 0.962
Rb has 9 to 12 Br at 3.52–4.14 Å; Sb has 3 or 6 Br at 2.49–2.63 Å; Br–Br contacts of 2.34–2.36 Å.
By those neighbours, the Rb polyhedra share corners and edges with one another and form sheets; no two Sb share an anion. All the bonds between cations and anions together form isolated groups and sheets.

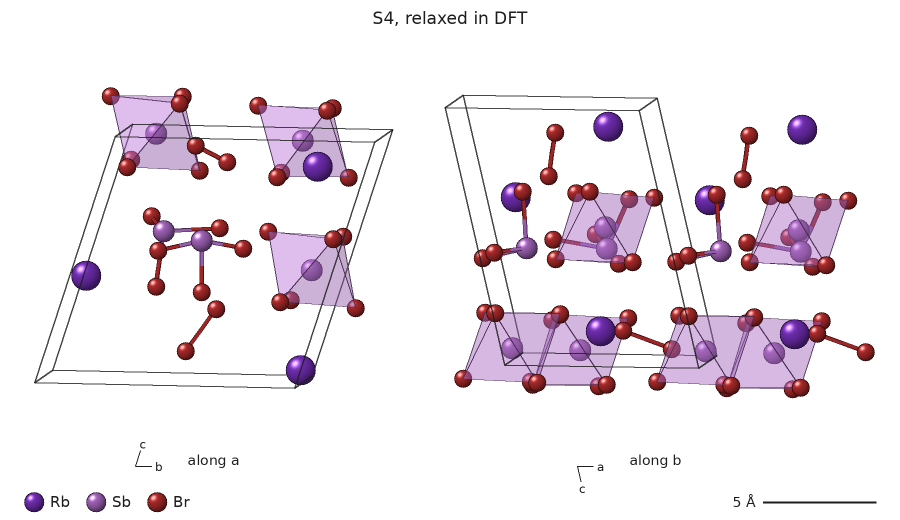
S4, relaxed in DFT, seen along a (left) and along b (right), with its conventional cell outlined. Polyhedra are drawn round Sb where four to nine neighbours enclose it, and the bonds of Rb are left out.

Volume 34.64 Å³/atom. Energy +0.2 meV/atom above DFT's lowest, where the learned potential had +0.7 above its own lowest of these.
On the final k-mesh, 3×2×2, the largest force is 0.056 eV/Å.
The gap is 0.78 eV, and the smallest direct one 0.79 eV.
The valence top lies at k = (0.333, 0.500, 0.000) in the calculated cell's axes, and is 97% Br p. Its inverse masses along x, y and z are 0.04, 0.05 and 0.29 per electron mass.
The conduction bottom lies at k = (0.000, 0.500, 0.000) in the calculated cell's axes, and is 68% Br p and 27% Sb s. Its inverse masses along x, y and z are 1.20, 0.41 and 1.18 per electron mass.
The relaxation and the bands in r²SCAN+rVV10 took 12888 s on 16 CPU cores (Intel(R) Xeon(R) Processor).
In our DFT code, on that code's own k-mesh, r²SCAN without rVV10 gives a gap of 0.79 eV and the hybrid with 23.2% exact exchange 2.16 eV. That share is 1/ε∞, with ε∞ = 4.31 from r²SCAN's linear response for S1, since this one's own ε∞ wasn't calculated. Adding the shift gives 2.15 eV.
The density of states per eV and atom, smeared by 0.1 eV, against the energy in eV from the valence top. An orbital's share counts only what lies in the atoms' spheres. Energies with no states are left out. Columns: total, Br p, Br d, Rb d, Sb s, Sb p.
-8.0: 0.16 0.02 0.00 0.00 0.07 0.00
-5.2: 0.01 0.01 0.00 0.00 0.00 0.00
-5.0: 0.20 0.11 0.00 0.00 0.00 0.01
-4.8: 0.14 0.07 0.00 0.00 0.00 0.01
-4.6: 0.71 0.30 0.00 0.00 0.00 0.09
-4.4: 0.96 0.41 0.01 0.00 0.00 0.13
-4.2: 0.55 0.22 0.00 0.00 0.00 0.09
-4.0: 0.46 0.19 0.00 0.00 0.00 0.07
-3.8: 0.06 0.03 0.00 0.00 0.00 0.01
-3.6: 0.34 0.14 0.00 0.00 0.00 0.05
-3.4: 0.51 0.22 0.00 0.00 0.00 0.07
-3.2: 0.29 0.12 0.00 0.00 0.00 0.03
-3.0: 0.48 0.22 0.00 0.00 0.00 0.03
-2.8: 0.55 0.27 0.00 0.00 0.00 0.01
-2.6: 1.00 0.52 0.00 0.00 0.00 0.01
-2.4: 1.05 0.55 0.00 0.00 0.00 0.01
-2.2: 0.91 0.49 0.00 0.00 0.00 0.01
-2.0: 0.98 0.55 0.00 0.00 0.00 0.01
-1.8: 1.28 0.73 0.00 0.00 0.00 0.01
-1.6: 1.41 0.81 0.00 0.00 0.00 0.01
-1.4: 1.46 0.87 0.00 0.00 0.00 0.01
-1.2: 1.47 0.89 0.00 0.00 0.00 0.01
-1.0: 1.67 1.04 0.00 0.00 0.00 0.01
-0.8: 1.89 1.19 0.00 0.00 0.01 0.01
-0.6: 1.55 0.99 0.00 0.00 0.01 0.01
-0.4: 1.07 0.68 0.00 0.00 0.01 0.01
-0.2: 0.63 0.40 0.00 0.00 0.01 0.01
0.0: 0.30 0.20 0.00 0.00 0.00 0.00
0.2: 0.02 0.01 0.00 0.00 0.00 0.00
0.8: 0.06 0.03 0.00 0.00 0.01 0.00
1.0: 0.29 0.15 0.00 0.00 0.06 0.00
1.2: 0.21 0.11 0.00 0.00 0.04 0.00
1.4: 0.22 0.11 0.00 0.00 0.04 0.00
1.6: 0.05 0.02 0.00 0.00 0.01 0.00
2.2: 0.07 0.05 0.00 0.00 0.00 0.00
2.4: 0.20 0.14 0.00 0.00 0.00 0.00
2.6: 0.16 0.11 0.00 0.00 0.00 0.00
2.8: 0.12 0.08 0.00 0.00 0.00 0.00
3.2: 0.03 0.01 0.00 0.00 0.00 0.01
3.4: 0.15 0.03 0.00 0.00 0.00 0.05
3.6: 0.16 0.03 0.00 0.00 0.00 0.05
3.8: 0.44 0.09 0.01 0.00 0.01 0.13
4.0: 0.48 0.10 0.01 0.00 0.01 0.14
4.2: 0.29 0.07 0.01 0.00 0.01 0.09
4.4: 0.16 0.04 0.01 0.00 0.00 0.05
4.6: 0.38 0.08 0.02 0.00 0.00 0.13
4.8: 0.56 0.12 0.03 0.00 0.00 0.19
5.0: 0.58 0.14 0.03 0.00 0.00 0.20
5.2: 0.46 0.11 0.02 0.00 0.00 0.16
5.4: 0.43 0.10 0.02 0.00 0.00 0.15
5.6: 0.06 0.01 0.00 0.00 0.00 0.02
5.8: 0.02 0.00 0.00 0.00 0.00 0.00
6.0: 0.06 0.00 0.00 0.00 0.00 0.00
6.2: 0.16 0.01 0.00 0.00 0.00 0.00
6.4: 0.06 0.00 0.00 0.00 0.00 0.00
6.6: 0.08 0.00 0.00 0.00 0.00 0.00
6.8: 0.35 0.02 0.02 0.01 0.00 0.00
7.0: 0.39 0.02 0.02 0.02 0.00 0.00
7.2: 0.32 0.02 0.02 0.02 0.00 0.00
7.4: 0.46 0.02 0.03 0.04 0.00 0.00
7.6: 0.77 0.04 0.05 0.08 0.00 0.01
7.8: 0.80 0.04 0.06 0.08 0.00 0.01
8.0: 0.90 0.05 0.07 0.09 0.00 0.01

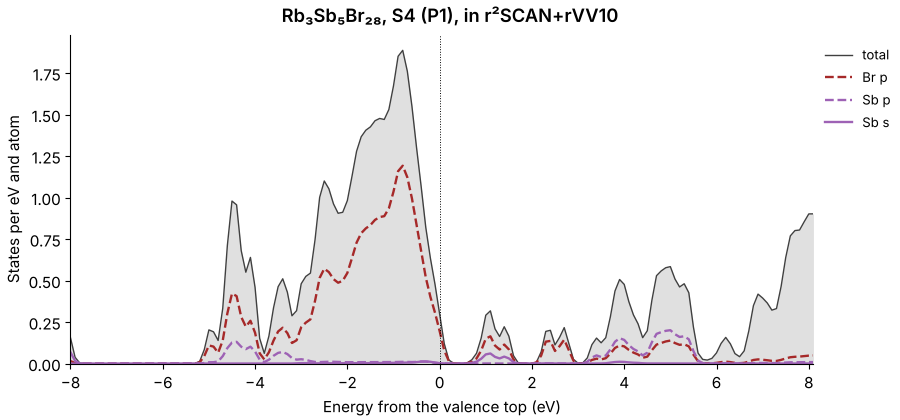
Density of states of S4, smeared by 0.1 eV. The gap on the k-mesh is 0.78 eV. The valence top has most weight on Br p, and the conduction bottom on Br p. No bands along a path were calculated for this cell of 36 atoms.

S5, an ordered state, has 36 atoms in the cell that was calculated.
Its relaxation, from the learned potential's structure, with the volume in Å³/atom, the pressure in GPa, the largest force in eV/Å and the energy in meV/atom above the last step's:
34.868 +0.95 0.453 +3.32
35.570 +0.73 0.460 +3.41
35.084 +0.24 0.133 -0.73
35.184 -0.07 0.072 -1.26
35.090 -0.01 0.033 -1.51
35.090 +0.02 0.132 +0.74
35.796 -0.18 0.135 +1.12
35.117 +0.02 0.038 0.00
Relaxed:
P1; a 8.950, b 12.717, c 12.762, α 106.1, β 100.9, γ 108.2
Rb 0.382 0.115 0.774
Rb 0.120 0.638 0.023
Rb 0.788 0.965 0.995
Sb 0.385 0.066 0.126
Sb 0.374 0.453 0.229
Sb 0.797 0.029 0.656
Sb 0.586 0.541 0.886
Sb 0.825 0.616 0.549
Br 0.466 0.226 0.319
Br 0.451 0.665 0.225
Br 0.865 0.180 0.862
Br 0.358 0.405 0.945
Br 0.410 0.433 0.678
Br 0.051 0.175 0.635
Br 0.066 0.408 0.153
Br 0.556 0.962 0.206
Br 0.296 0.901 0.922
Br 0.388 0.518 0.438
Br 0.740 0.877 0.460
Br 0.450 0.693 0.906
Br 0.771 0.653 0.097
Br 0.978 0.931 0.745
Br 0.921 0.280 0.401
Br 0.628 0.192 0.073
Br 0.135 0.682 0.622
Br 0.023 0.150 0.300
Br 0.792 0.537 0.335
Br 0.777 0.416 0.570
Br 0.730 0.393 0.869
Br 0.607 0.118 0.570
Br 0.817 0.684 0.832
Br 0.549 0.887 0.694
Br 0.126 0.934 0.162
Br 0.082 0.864 0.428
Br 0.201 0.157 0.032
Br 0.254 0.777 0.355
Rb has 9 to 11 Br at 3.40–4.09 Å (uncounted ones from 4.17); Sb has 3 or 6 Br at 2.53–2.63 Å; Br–Br contacts of 2.33–2.34 Å.
By those neighbours, the Rb polyhedra share corners, edges and faces with one another and form sheets; no two Sb share an anion. All the bonds between cations and anions together form isolated groups and sheets.

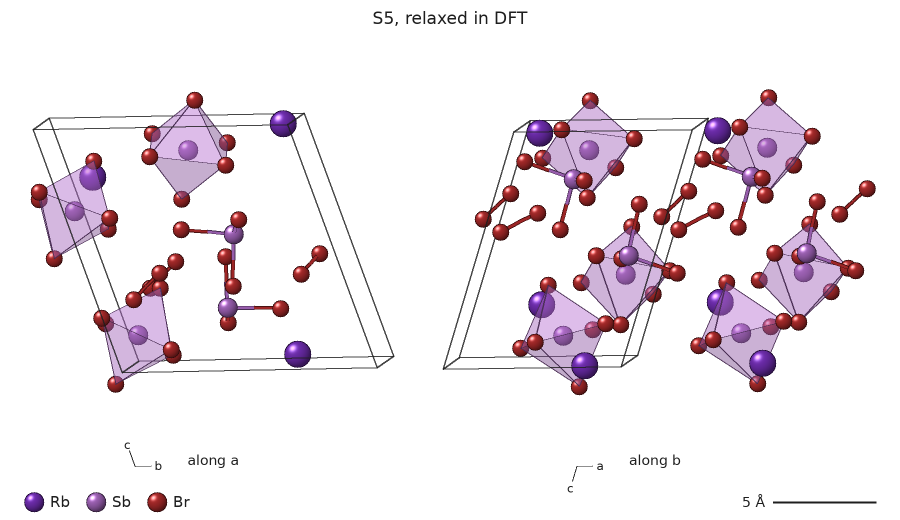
S5, relaxed in DFT, seen along a (left) and along b (right), with its conventional cell outlined. Polyhedra are drawn round Sb where four to nine neighbours enclose it, and the bonds of Rb are left out.

Volume 35.12 Å³/atom. Energy +3.1 meV/atom above DFT's lowest, where the learned potential had +1.2 above its own lowest of these.
On the final k-mesh, 3×2×2, the largest force is 0.040 eV/Å.
The gap is 0.76 eV, and the smallest direct one 0.82 eV.
The valence top lies at k = (0.333, 0.000, 0.500) in the calculated cell's axes, and is 99% Br p. Its inverse masses along x, y and z are -0.25, 0.01 and 0.06 per electron mass.
The conduction bottom lies at k = (0.000, 0.000, 0.000) in the calculated cell's axes, and is 68% Br p and 27% Sb s. Its inverse masses along x, y and z are 1.02, 0.51 and 1.32 per electron mass.
The relaxation and the bands in r²SCAN+rVV10 took 14932 s on 16 CPU cores (AMD EPYC).
In our DFT code, on that code's own k-mesh, r²SCAN without rVV10 gives a gap of 0.74 eV and the hybrid with 23.2% exact exchange 2.23 eV. That share is 1/ε∞, with ε∞ = 4.31 from r²SCAN's linear response for S1, since this one's own ε∞ wasn't calculated. Adding the shift gives 2.25 eV.
The density of states per eV and atom, smeared by 0.1 eV, against the energy in eV from the valence top. An orbital's share counts only what lies in the atoms' spheres. Energies with no states are left out. Columns: total, Br p, Br d, Rb d, Sb s, Sb p.
-8.0: 0.02 0.00 0.00 0.00 0.01 0.00
-5.0: 0.01 0.00 0.00 0.00 0.00 0.00
-4.8: 0.35 0.14 0.00 0.00 0.00 0.05
-4.6: 0.94 0.40 0.01 0.00 0.00 0.12
-4.4: 1.12 0.49 0.01 0.00 0.00 0.15
-4.2: 0.61 0.26 0.00 0.00 0.00 0.09
-4.0: 0.03 0.01 0.00 0.00 0.00 0.00
-3.8: 0.16 0.07 0.00 0.00 0.00 0.02
-3.6: 0.61 0.26 0.00 0.00 0.00 0.08
-3.4: 0.38 0.16 0.00 0.00 0.00 0.05
-3.2: 0.24 0.10 0.00 0.00 0.00 0.03
-3.0: 0.26 0.12 0.00 0.00 0.00 0.01
-2.8: 0.72 0.35 0.00 0.00 0.00 0.01
-2.6: 1.08 0.56 0.00 0.00 0.00 0.01
-2.4: 1.20 0.64 0.00 0.00 0.00 0.01
-2.2: 0.99 0.54 0.00 0.00 0.00 0.01
-2.0: 1.04 0.59 0.00 0.00 0.00 0.01
-1.8: 1.19 0.69 0.00 0.00 0.00 0.01
-1.6: 1.53 0.90 0.00 0.00 0.00 0.01
-1.4: 1.60 0.96 0.00 0.00 0.00 0.01
-1.2: 1.87 1.14 0.00 0.00 0.01 0.01
-1.0: 1.71 1.07 0.00 0.00 0.01 0.01
-0.8: 1.63 1.04 0.00 0.00 0.01 0.01
-0.6: 1.24 0.79 0.00 0.00 0.02 0.02
-0.4: 0.43 0.27 0.00 0.00 0.01 0.01
-0.2: 0.56 0.36 0.00 0.00 0.00 0.00
0.0: 0.43 0.28 0.00 0.00 0.00 0.00
0.2: 0.03 0.02 0.00 0.00 0.00 0.00
0.6: 0.01 0.00 0.00 0.00 0.00 0.00
0.8: 0.08 0.04 0.00 0.00 0.01 0.00
1.0: 0.33 0.17 0.00 0.00 0.06 0.00
1.2: 0.35 0.18 0.00 0.00 0.07 0.00
1.4: 0.07 0.04 0.00 0.00 0.01 0.00
2.4: 0.06 0.04 0.00 0.00 0.00 0.00
2.6: 0.40 0.26 0.01 0.00 0.00 0.01
2.8: 0.10 0.06 0.00 0.00 0.00 0.00
3.2: 0.03 0.01 0.00 0.00 0.00 0.01
3.4: 0.24 0.05 0.01 0.00 0.00 0.07
3.6: 0.40 0.08 0.01 0.00 0.01 0.13
3.8: 0.47 0.10 0.01 0.00 0.01 0.14
4.0: 0.30 0.07 0.01 0.00 0.01 0.09
4.2: 0.24 0.06 0.01 0.00 0.01 0.07
4.4: 0.19 0.04 0.01 0.00 0.00 0.06
4.6: 0.37 0.08 0.02 0.00 0.00 0.12
4.8: 0.60 0.13 0.03 0.00 0.00 0.20
5.0: 0.64 0.15 0.03 0.00 0.00 0.22
5.2: 0.62 0.16 0.03 0.00 0.00 0.21
5.4: 0.09 0.02 0.00 0.00 0.00 0.03
5.6: 0.02 0.00 0.00 0.00 0.00 0.00
5.8: 0.03 0.00 0.00 0.00 0.00 0.00
6.0: 0.08 0.01 0.00 0.00 0.00 0.00
6.2: 0.15 0.01 0.00 0.00 0.00 0.00
6.4: 0.07 0.01 0.00 0.00 0.00 0.00
6.6: 0.23 0.02 0.01 0.01 0.00 0.00
6.8: 0.26 0.02 0.01 0.01 0.00 0.00
7.0: 0.30 0.02 0.02 0.02 0.00 0.00
7.2: 0.54 0.03 0.03 0.05 0.00 0.00
7.4: 0.79 0.04 0.05 0.08 0.00 0.01
7.6: 0.79 0.04 0.05 0.07 0.00 0.01
7.8: 0.86 0.05 0.06 0.08 0.00 0.01
8.0: 0.88 0.05 0.07 0.08 0.00 0.01

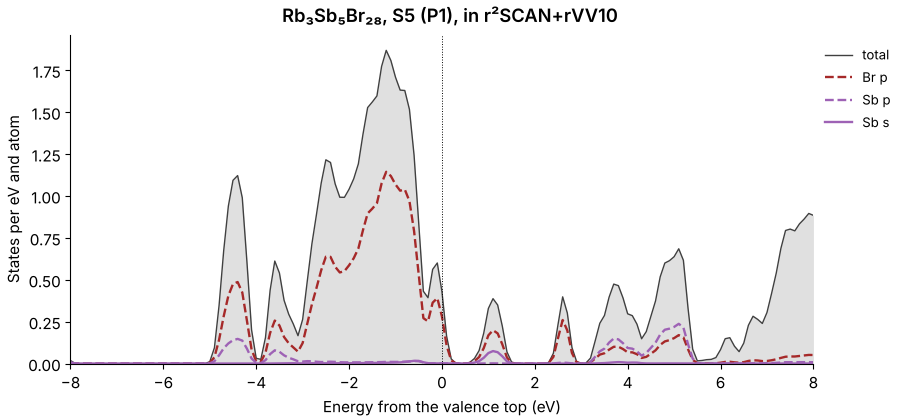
Density of states of S5, smeared by 0.1 eV. The gap on the k-mesh is 0.76 eV. The valence top has most weight on Br p, and the conduction bottom on Br p. No bands along a path were calculated for this cell of 36 atoms.

S6, an ordered state, has 36 atoms in the cell that was calculated.
Its relaxation, from the learned potential's structure, with the volume in Å³/atom, the pressure in GPa, the largest force in eV/Å and the energy in meV/atom above the last step's:
34.099 +0.99 0.485 +3.93
34.786 +0.74 0.485 +3.96
34.345 +0.26 0.123 -0.39
34.538 -0.10 0.099 -0.61
34.489 -0.04 0.050 -0.87
34.456 +0.02 0.056 -0.87
34.456 +0.03 0.014 -0.95
34.456 +0.03 0.130 +0.44
35.149 -0.12 0.136 +0.86
34.485 +0.03 0.025 0.00
Relaxed:
P1; a 9.193, b 12.739, c 12.831, α 99.3, β 110.4, γ 111.1
Rb 0.700 0.199 0.904
Rb 0.834 0.959 0.414
Rb 0.179 0.995 0.101
Sb 0.575 0.860 0.015
Sb 0.550 0.736 0.594
Sb 0.289 0.316 0.982
Sb 0.426 0.089 0.494
Sb 0.938 0.522 0.593
Br 0.408 0.652 0.869
Br 0.453 0.678 0.374
Br 0.098 0.098 0.835
Br 0.664 0.031 0.613
Br 0.628 0.303 0.642
Br 0.058 0.373 0.861
Br 0.874 0.813 0.635
Br 0.430 0.813 0.151
Br 0.755 0.082 0.157
Br 0.691 0.469 0.400
Br 0.485 0.525 0.122
Br 0.575 0.131 0.359
Br 0.230 0.873 0.354
Br 0.133 0.261 0.111
Br 0.154 0.691 0.560
Br 0.340 0.918 0.894
Br 0.001 0.419 0.297
Br 0.038 0.367 0.536
Br 0.944 0.488 0.136
Br 0.507 0.535 0.611
Br 0.280 0.042 0.631
Br 0.437 0.355 0.841
Br 0.203 0.157 0.382
Br 0.509 0.244 0.093
Br 0.821 0.816 0.142
Br 0.015 0.704 0.897
Br 0.747 0.929 0.893
Br 0.783 0.554 0.907
Rb has 9 or 11 Br at 3.53–3.86 Å; Sb has 3 or 6 Br at 2.49–2.63 Å; Br–Br contacts of 2.34–2.35 Å.
By those neighbours, the Rb polyhedra share corners and edges with one another and form sheets; no two Sb share an anion. All the bonds between cations and anions together form isolated groups and sheets.

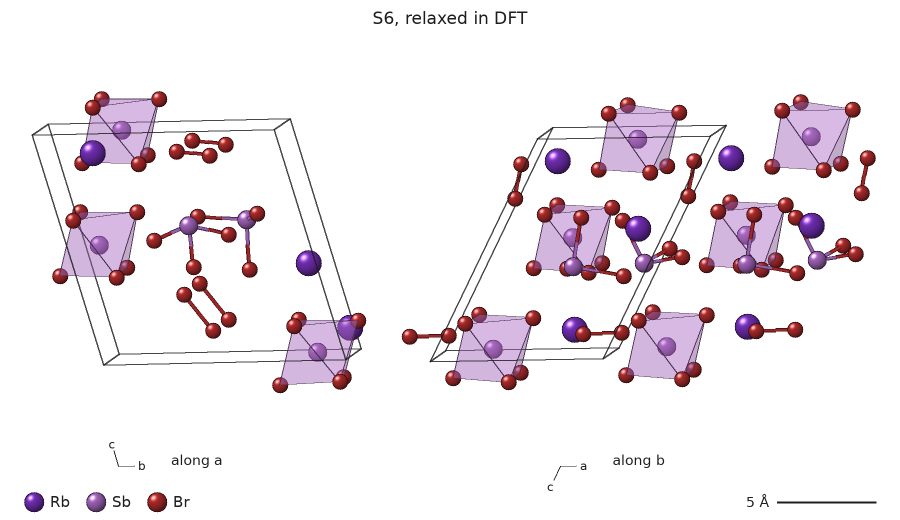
S6, relaxed in DFT, seen along a (left) and along b (right), with its conventional cell outlined. Polyhedra are drawn round Sb where four to nine neighbours enclose it, and the bonds of Rb are left out.

Volume 34.48 Å³/atom. Energy +1.2 meV/atom above DFT's lowest, where the learned potential had +1.4 above its own lowest of these.
On the final k-mesh, 3×2×2, the largest force is 0.022 eV/Å.
The gap is 0.79 eV, and the smallest direct one 0.84 eV.
The valence top lies at k = (0.333, 0.500, 0.000) in the calculated cell's axes, and is 93% Br p and 4% Sb s. Its inverse masses along x, y and z are 0.16, 0.24 and 0.14 per electron mass.
The conduction bottom lies at k = (0.000, 0.000, 0.000) in the calculated cell's axes, and is 68% Br p and 26% Sb s. Its inverse masses along x, y and z are 1.10, 0.15 and 1.07 per electron mass.
The relaxation and the bands in r²SCAN+rVV10 took 16790 s on 16 CPU cores (Intel(R) Xeon(R) Processor).
In our DFT code, on that code's own k-mesh, r²SCAN without rVV10 gives a gap of 0.79 eV and the hybrid with 23.2% exact exchange 2.09 eV. That share is 1/ε∞, with ε∞ = 4.31 from r²SCAN's linear response for S1, since this one's own ε∞ wasn't calculated. Adding the shift gives 2.10 eV.
The density of states per eV and atom, smeared by 0.1 eV, against the energy in eV from the valence top. An orbital's share counts only what lies in the atoms' spheres. Energies with no states are left out. Columns: total, Br p, Br d, Rb d, Sb s, Sb p.
-8.0: 0.18 0.02 0.00 0.00 0.08 0.00
-7.8: 0.01 0.00 0.00 0.00 0.00 0.00
-5.2: 0.01 0.00 0.00 0.00 0.00 0.00
-5.0: 0.18 0.10 0.00 0.00 0.00 0.01
-4.8: 0.16 0.08 0.00 0.00 0.00 0.01
-4.6: 0.77 0.32 0.00 0.00 0.00 0.11
-4.4: 0.94 0.40 0.01 0.00 0.00 0.13
-4.2: 0.66 0.27 0.00 0.00 0.00 0.10
-4.0: 0.33 0.14 0.00 0.00 0.00 0.05
-3.8: 0.05 0.02 0.00 0.00 0.00 0.01
-3.6: 0.33 0.13 0.00 0.00 0.00 0.05
-3.4: 0.52 0.22 0.00 0.00 0.00 0.07
-3.2: 0.33 0.14 0.00 0.00 0.00 0.03
-3.0: 0.44 0.20 0.00 0.00 0.00 0.02
-2.8: 0.61 0.31 0.00 0.00 0.00 0.01
-2.6: 0.98 0.50 0.00 0.00 0.00 0.01
-2.4: 1.01 0.53 0.00 0.00 0.00 0.01
-2.2: 0.95 0.51 0.00 0.00 0.00 0.01
-2.0: 0.99 0.55 0.00 0.00 0.00 0.01
-1.8: 1.28 0.73 0.00 0.00 0.00 0.01
-1.6: 1.45 0.84 0.00 0.00 0.00 0.01
-1.4: 1.49 0.89 0.00 0.00 0.00 0.01
-1.2: 1.56 0.94 0.00 0.00 0.00 0.01
-1.0: 1.71 1.06 0.00 0.00 0.00 0.01
-0.8: 1.68 1.06 0.00 0.00 0.01 0.01
-0.6: 1.51 0.97 0.00 0.00 0.01 0.01
-0.4: 1.00 0.64 0.00 0.00 0.01 0.01
-0.2: 0.68 0.43 0.00 0.00 0.01 0.01
0.0: 0.30 0.19 0.00 0.00 0.00 0.00
0.2: 0.02 0.01 0.00 0.00 0.00 0.00
0.6: 0.01 0.00 0.00 0.00 0.00 0.00
0.8: 0.08 0.04 0.00 0.00 0.01 0.00
1.0: 0.29 0.15 0.00 0.00 0.05 0.00
1.2: 0.24 0.12 0.00 0.00 0.05 0.00
1.4: 0.22 0.11 0.00 0.00 0.04 0.00
1.6: 0.01 0.01 0.00 0.00 0.00 0.00
2.0: 0.01 0.00 0.00 0.00 0.00 0.00
2.2: 0.17 0.11 0.00 0.00 0.00 0.00
2.4: 0.12 0.08 0.00 0.00 0.00 0.00
2.6: 0.22 0.15 0.01 0.00 0.00 0.00
2.8: 0.05 0.03 0.00 0.00 0.00 0.00
3.2: 0.04 0.01 0.00 0.00 0.00 0.01
3.4: 0.20 0.04 0.00 0.00 0.00 0.06
3.6: 0.15 0.03 0.00 0.00 0.00 0.05
3.8: 0.26 0.06 0.01 0.00 0.01 0.08
4.0: 0.51 0.11 0.01 0.00 0.01 0.15
4.2: 0.35 0.08 0.01 0.00 0.01 0.11
4.4: 0.24 0.05 0.01 0.00 0.00 0.08
4.6: 0.37 0.08 0.02 0.00 0.00 0.12
4.8: 0.57 0.13 0.03 0.00 0.00 0.19
5.0: 0.58 0.14 0.03 0.00 0.00 0.20
5.2: 0.54 0.13 0.03 0.00 0.00 0.19
5.4: 0.34 0.08 0.02 0.00 0.00 0.12
5.6: 0.02 0.00 0.00 0.00 0.00 0.00
5.8: 0.02 0.00 0.00 0.00 0.00 0.00
6.0: 0.03 0.00 0.00 0.00 0.00 0.00
6.2: 0.13 0.01 0.00 0.00 0.00 0.00
6.4: 0.11 0.01 0.00 0.00 0.00 0.00
6.6: 0.08 0.00 0.00 0.00 0.00 0.00
6.8: 0.30 0.02 0.01 0.01 0.00 0.00
7.0: 0.39 0.02 0.02 0.02 0.00 0.00
7.2: 0.35 0.02 0.02 0.02 0.00 0.00
7.4: 0.51 0.03 0.03 0.04 0.00 0.01
7.6: 0.80 0.04 0.06 0.08 0.00 0.01
7.8: 0.82 0.04 0.06 0.09 0.00 0.01
8.0: 0.93 0.05 0.07 0.09 0.00 0.01

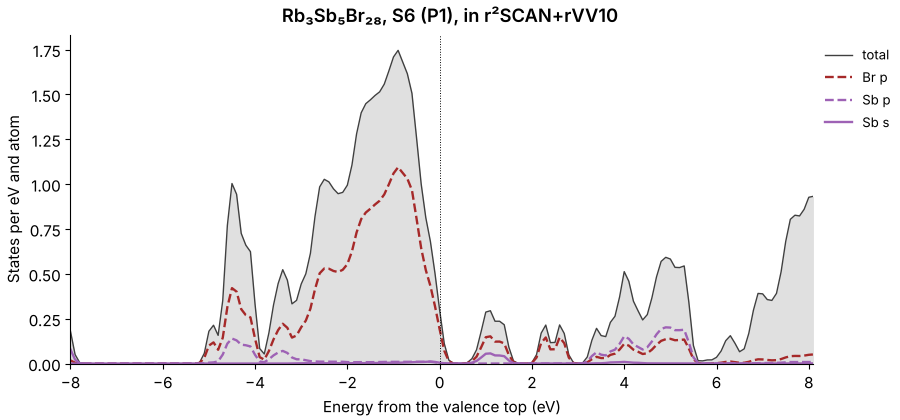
Density of states of S6, smeared by 0.1 eV. The gap on the k-mesh is 0.79 eV. The valence top has most weight on Br p, and the conduction bottom on Br p. No bands along a path were calculated for this cell of 36 atoms.

S634, an ordered state, has 36 atoms in the cell that was calculated.
Relaxed:
P1; a 10.823, b 12.069, c 12.114, α 81.6, β 64.6, γ 64.7
Rb 0.788 0.429 0.487
Rb 0.256 0.498 0.493
Rb 0.825 0.991 0.932
Sb 0.473 0.871 0.978
Sb 0.826 0.404 0.871
Sb 0.037 0.742 0.234
Sb 0.792 0.198 0.225
Sb 0.306 0.738 0.689
Br 0.307 0.815 0.194
Br 0.822 0.675 0.289
Br 0.204 0.269 0.709
Br 0.420 0.071 0.075
Br 0.547 0.751 0.659
Br 0.605 0.271 0.122
Br 0.056 0.727 0.727
Br 0.980 0.124 0.320
Br 0.706 0.749 0.021
Br 0.193 0.303 0.345
Br 0.429 0.107 0.732
Br 0.215 0.321 0.009
Br 0.553 0.552 0.942
Br 0.200 0.125 0.457
Br 0.676 0.941 0.750
Br 0.067 0.509 0.960
Br 0.802 0.256 0.757
Br 0.898 0.530 0.681
Br 0.581 0.259 0.443
Br 0.421 0.501 0.703
Br 0.786 0.416 0.200
Br 0.396 0.716 0.457
Br 0.238 0.520 0.208
Br 0.979 0.778 0.454
Br 0.202 0.770 0.927
Br 0.760 0.990 0.250
Br 0.175 0.974 0.684
Br 0.009 0.123 0.011
Rb has 9 or 10 Br at 3.33–3.92 Å; Sb has 3 to 6 Br at 2.53–2.99 Å; Br–Br contacts of 2.32–2.65 Å.
By those neighbours, the Rb polyhedra share corners and edges with one another and form sheets; no two Sb share an anion. All the bonds between cations and anions together form isolated groups and a three-dimensional network.
Volume 35.87 Å³/atom. Energy +22.4 meV/atom above DFT's lowest, where the learned potential had +22.2 above its own lowest of these.
On the final k-mesh, 3×2×2, the largest force is 0.018 eV/Å.
The gap is 0.85 eV, and the smallest direct one 0.86 eV.
The valence top lies at k = (0.333, 0.000, 0.000) in the calculated cell's axes, and is 99% Br p. Its inverse masses along x, y and z are 0.10, 0.09 and 0.38 per electron mass.
The conduction bottom lies at k = (0.000, 0.000, 0.000) in the calculated cell's axes, and is 69% Br p and 27% Sb s. Its inverse masses along x, y and z are 0.02, 0.49 and 0.20 per electron mass.
The relaxation and the bands in r²SCAN+rVV10 took 14320 s on 16 CPU cores (AMD EPYC).
In our DFT code, on that code's own k-mesh, r²SCAN without rVV10 gives a gap of 0.86 eV and the hybrid with 23.2% exact exchange 2.33 eV. That share is 1/ε∞, with ε∞ = 4.31 from r²SCAN's linear response for S1, since this one's own ε∞ wasn't calculated. Adding the shift gives 2.32 eV.

S7, an ordered state, has 36 atoms in the cell that was calculated.
Its relaxation, from the learned potential's structure, with the volume in Å³/atom, the pressure in GPa, the largest force in eV/Å and the energy in meV/atom above the last step's:
34.499 +1.01 0.404 +5.08
35.194 +0.77 0.403 +4.88
35.142 +0.45 0.234 +1.46
34.998 -0.10 0.134 +0.59
35.078 0.00 0.107 +0.26
35.141 0.00 0.058 +0.15
35.053 +0.02 0.066 +0.04
35.006 +0.02 0.040 +0.03
35.046 0.00 0.015 0.00
Relaxed:
P1; a 8.910, b 12.928, c 12.942, α 100.7, β 108.2, γ 109.6
Rb 0.714 0.214 0.862
Rb 0.883 0.998 0.375
Rb 0.203 0.010 0.068
Sb 0.586 0.876 0.957
Sb 0.582 0.734 0.532
Sb 0.309 0.343 0.967
Sb 0.447 0.122 0.472
Sb 0.929 0.458 0.447
Br 0.439 0.674 0.799
Br 0.515 0.764 0.334
Br 0.117 0.139 0.807
Br 0.663 0.327 0.608
Br 0.245 0.203 0.357
Br 0.098 0.422 0.868
Br 0.909 0.841 0.589
Br 0.382 0.796 0.054
Br 0.743 0.080 0.113
Br 0.535 0.529 0.448
Br 0.498 0.535 0.125
Br 0.608 0.147 0.334
Br 0.657 0.042 0.583
Br 0.127 0.272 0.081
Br 0.967 0.616 0.744
Br 0.365 0.940 0.835
Br 0.976 0.373 0.274
Br 0.732 0.647 0.767
Br 0.145 0.664 0.488
Br 0.131 0.399 0.582
Br 0.291 0.098 0.608
Br 0.478 0.395 0.837
Br 0.231 0.915 0.334
Br 0.518 0.256 0.062
Br 0.814 0.818 0.083
Br 0.121 0.626 0.156
Br 0.789 0.955 0.857
Br 0.837 0.522 0.013
Rb has 9 to 12 Br at 3.44–4.25 Å; Sb has 3 or 6 Br at 2.51–2.62 Å; Br–Br contacts of 2.35–2.36 Å.
By those neighbours, the Rb polyhedra share corners, edges and faces with one another and form sheets; no two Sb share an anion. All the bonds between cations and anions together form isolated groups and sheets.

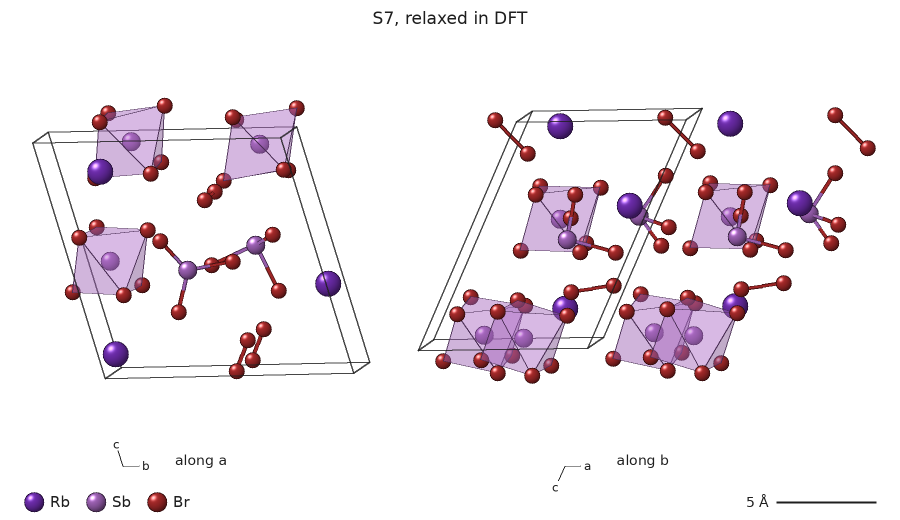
S7, relaxed in DFT, seen along a (left) and along b (right), with its conventional cell outlined. Polyhedra are drawn round Sb where four to nine neighbours enclose it, and the bonds of Rb are left out.

Volume 35.05 Å³/atom. Energy +1.1 meV/atom above DFT's lowest, where the learned potential had +1.9 above its own lowest of these.
On the final k-mesh, 3×2×2, the largest force is 0.060 eV/Å.
The gap is 0.85 eV, and the smallest direct one 0.94 eV.
The valence top lies at k = (0.333, 0.500, 0.000) in the calculated cell's axes, and is 98% Br p. Its inverse masses along x, y and z are 0.50, 0.06 and 0.07 per electron mass.
The conduction bottom lies at k = (0.000, 0.000, 0.000) in the calculated cell's axes, and is 68% Br p and 27% Sb s. Its inverse masses along x, y and z are 1.19, 1.52 and 0.65 per electron mass.
The relaxation and the bands in r²SCAN+rVV10 took 10874 s on 16 CPU cores (AMD EPYC).
In our DFT code, on that code's own k-mesh, r²SCAN without rVV10 gives a gap of 0.82 eV and the hybrid with 23.2% exact exchange 2.22 eV. That share is 1/ε∞, with ε∞ = 4.31 from r²SCAN's linear response for S1, since this one's own ε∞ wasn't calculated. Adding the shift gives 2.24 eV.
The density of states per eV and atom, smeared by 0.1 eV, against the energy in eV from the valence top. An orbital's share counts only what lies in the atoms' spheres. Energies with no states are left out. Columns: total, Br p, Br d, Rb d, Sb s, Sb p.
-8.0: 0.07 0.01 0.00 0.00 0.03 0.00
-5.0: 0.13 0.07 0.00 0.00 0.00 0.00
-4.8: 0.25 0.13 0.00 0.00 0.00 0.01
-4.6: 0.60 0.26 0.00 0.00 0.00 0.07
-4.4: 0.89 0.36 0.01 0.00 0.00 0.13
-4.2: 0.78 0.31 0.00 0.00 0.00 0.12
-4.0: 0.39 0.16 0.00 0.00 0.00 0.06
-3.8: 0.08 0.03 0.00 0.00 0.00 0.01
-3.6: 0.51 0.21 0.00 0.00 0.00 0.07
-3.4: 0.50 0.21 0.00 0.00 0.00 0.07
-3.2: 0.08 0.03 0.00 0.00 0.00 0.01
-3.0: 0.39 0.18 0.00 0.00 0.00 0.02
-2.8: 0.60 0.29 0.00 0.00 0.00 0.02
-2.6: 0.85 0.43 0.00 0.00 0.00 0.01
-2.4: 1.10 0.57 0.00 0.00 0.00 0.01
-2.2: 1.04 0.56 0.00 0.00 0.00 0.01
-2.0: 0.97 0.54 0.00 0.00 0.00 0.01
-1.8: 1.16 0.66 0.00 0.00 0.00 0.01
-1.6: 1.41 0.82 0.00 0.00 0.00 0.01
-1.4: 1.66 0.98 0.00 0.00 0.00 0.01
-1.2: 1.72 1.04 0.00 0.00 0.00 0.01
-1.0: 1.66 1.03 0.00 0.00 0.00 0.01
-0.8: 1.80 1.14 0.00 0.00 0.01 0.01
-0.6: 1.45 0.92 0.00 0.00 0.01 0.01
-0.4: 1.07 0.68 0.00 0.00 0.01 0.01
-0.2: 0.57 0.37 0.00 0.00 0.01 0.01
0.0: 0.29 0.19 0.00 0.00 0.00 0.00
0.2: 0.02 0.01 0.00 0.00 0.00 0.00
0.8: 0.03 0.01 0.00 0.00 0.01 0.00
1.0: 0.18 0.09 0.00 0.00 0.03 0.00
1.2: 0.31 0.16 0.00 0.00 0.06 0.00
1.4: 0.27 0.14 0.00 0.00 0.05 0.00
1.6: 0.05 0.02 0.00 0.00 0.01 0.00
2.0: 0.02 0.02 0.00 0.00 0.00 0.00
2.2: 0.15 0.10 0.00 0.00 0.00 0.00
2.4: 0.04 0.03 0.00 0.00 0.00 0.00
2.6: 0.12 0.08 0.00 0.00 0.00 0.00
2.8: 0.22 0.14 0.01 0.00 0.00 0.00
3.0: 0.02 0.01 0.00 0.00 0.00 0.00
3.2: 0.01 0.00 0.00 0.00 0.00 0.00
3.4: 0.21 0.04 0.00 0.00 0.00 0.06
3.6: 0.22 0.04 0.01 0.00 0.00 0.06
3.8: 0.53 0.11 0.01 0.00 0.01 0.16
4.0: 0.29 0.06 0.01 0.00 0.01 0.09
4.2: 0.32 0.07 0.01 0.00 0.01 0.10
4.4: 0.12 0.03 0.00 0.00 0.00 0.04
4.6: 0.35 0.07 0.02 0.00 0.00 0.12
4.8: 0.53 0.12 0.03 0.00 0.00 0.18
5.0: 0.59 0.14 0.03 0.00 0.00 0.20
5.2: 0.50 0.12 0.02 0.00 0.00 0.17
5.4: 0.46 0.12 0.02 0.00 0.00 0.16
5.6: 0.05 0.01 0.00 0.00 0.00 0.01
5.8: 0.02 0.00 0.00 0.00 0.00 0.00
6.0: 0.05 0.00 0.00 0.00 0.00 0.00
6.2: 0.16 0.01 0.00 0.00 0.00 0.00
6.4: 0.09 0.01 0.00 0.00 0.00 0.00
6.6: 0.14 0.01 0.01 0.00 0.00 0.00
6.8: 0.31 0.02 0.01 0.01 0.00 0.00
7.0: 0.38 0.02 0.02 0.02 0.00 0.00
7.2: 0.48 0.03 0.03 0.04 0.00 0.01
7.4: 0.61 0.03 0.04 0.05 0.00 0.01
7.6: 0.65 0.03 0.04 0.06 0.00 0.01
7.8: 0.82 0.04 0.06 0.07 0.00 0.01
8.0: 0.96 0.05 0.07 0.09 0.00 0.01

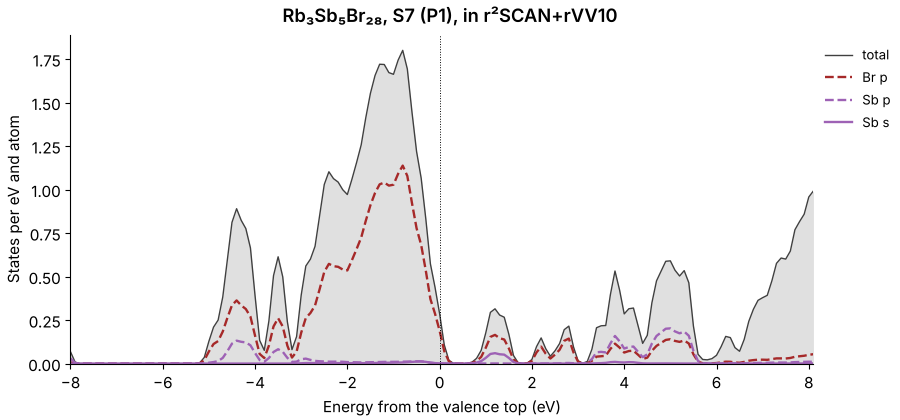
Density of states of S7, smeared by 0.1 eV. The gap on the k-mesh is 0.85 eV. The valence top has most weight on Br p, and the conduction bottom on Br p. No bands along a path were calculated for this cell of 36 atoms.

S748, an ordered state, has 36 atoms in the cell that was calculated.
Relaxed:
P1; a 10.945, b 11.716, c 12.078, α 74.3, β 63.7, γ 67.4
Rb 0.005 0.122 0.158
Rb 0.425 0.651 0.946
Rb 0.108 0.659 0.526
Sb 0.608 0.450 0.239
Sb 0.720 0.740 0.404
Sb 0.541 0.129 0.144
Sb 0.730 0.276 0.600
Sb 0.865 0.750 0.919
Br 0.573 0.138 0.679
Br 0.180 0.940 0.843
Br 0.452 0.989 0.349
Br 0.499 0.763 0.606
Br 0.581 0.681 0.138
Br 0.042 0.664 0.104
Br 0.854 0.430 0.231
Br 0.878 0.546 0.493
Br 0.720 0.380 0.021
Br 0.957 0.118 0.472
Br 0.808 0.990 0.100
Br 0.803 0.222 0.785
Br 0.262 0.190 0.539
Br 0.636 0.223 0.341
Br 0.221 0.883 0.289
Br 0.227 0.245 0.198
Br 0.321 0.991 0.914
Br 0.130 0.783 0.194
Br 0.796 0.896 0.448
Br 0.490 0.528 0.455
Br 0.027 0.869 0.735
Br 0.441 0.469 0.765
Br 0.737 0.756 0.781
Br 0.339 0.355 0.975
Br 0.145 0.339 0.677
Br 0.359 0.469 0.252
Br 0.542 0.998 0.004
Br 0.036 0.534 0.865
Rb has 9 to 11 Br at 3.36–4.03 Å; Sb has 3 to 6 Br at 2.51–3.00 Å; Br–Br contacts of 2.33–2.61 Å.
By those neighbours, the Rb polyhedra share corners and edges with one another and form sheets; no two Sb share an anion. All the bonds between cations and anions together form isolated groups and a three-dimensional network.
Volume 35.36 Å³/atom. Energy +20.2 meV/atom above DFT's lowest, where the learned potential had +23.4 above its own lowest of these.
On the final k-mesh, 3×2×2, the largest force is 0.037 eV/Å.
The gap is 0.96 eV, and the smallest direct one 1.00 eV.
The valence top lies at k = (0.000, 0.500, 0.500) in the calculated cell's axes, and is 90% Br p, 5% Sb s and 4% Sb p. Its inverse masses along x, y and z are -0.32, 0.38 and 0.30 per electron mass.
The conduction bottom lies at k = (0.333, 0.000, 0.000) in the calculated cell's axes, and is 70% Br p and 26% Sb s. Its inverse masses along x, y and z are 0.14, 0.24 and 0.25 per electron mass.
The relaxation and the bands in r²SCAN+rVV10 took 10821 s on 16 CPU cores (AMD EPYC).
In our DFT code, on that code's own k-mesh, r²SCAN without rVV10 gives a gap of 0.96 eV and the hybrid with 23.2% exact exchange 2.29 eV. That share is 1/ε∞, with ε∞ = 4.31 from r²SCAN's linear response for S1, since this one's own ε∞ wasn't calculated. Adding the shift gives 2.29 eV.

S8, an ordered state, has 36 atoms in the cell that was calculated.
Its relaxation, from the learned potential's structure, with the volume in Å³/atom, the pressure in GPa, the largest force in eV/Å and the energy in meV/atom above the last step's:
34.189 +0.98 0.367 +4.91
34.877 +0.74 0.364 +4.79
34.663 +0.20 0.119 +0.85
34.598 +0.02 0.097 +0.24
34.713 -0.10 0.098 +0.23
34.739 -0.03 0.032 0.00
Relaxed:
P1; a 9.747, b 12.429, c 12.832, α 118.4, β 93.4, γ 108.9
Rb 0.784 0.288 0.208
Rb 0.424 0.588 0.081
Rb 0.063 0.886 0.959
Sb 0.541 0.855 0.877
Sb 0.154 0.226 0.620
Sb 0.306 0.318 0.291
Sb 0.924 0.587 0.084
Sb 0.693 0.947 0.548
Br 0.470 0.775 0.644
Br 0.032 0.117 0.737
Br 0.411 0.139 0.240
Br 0.035 0.411 0.027
Br 0.958 0.638 0.307
Br 0.245 0.242 0.059
Br 0.405 0.352 0.781
Br 0.284 0.679 0.842
Br 0.601 0.932 0.109
Br 0.442 0.819 0.385
Br 0.189 0.487 0.343
Br 0.186 0.773 0.147
Br 0.889 0.536 0.862
Br 0.045 0.142 0.254
Br 0.633 0.137 0.693
Br 0.437 0.034 0.927
Br 0.815 0.058 0.431
Br 0.211 0.034 0.474
Br 0.690 0.389 0.542
Br 0.937 0.420 0.532
Br 0.662 0.401 0.022
Br 0.563 0.495 0.326
Br 0.813 0.763 0.143
Br 0.378 0.398 0.524
Br 0.658 0.686 0.826
Br 0.156 0.783 0.626
Br 0.802 0.031 0.914
Br 0.908 0.754 0.635
Rb has 10 or 12 Br at 3.51–4.13 Å; Sb has 3 or 6 Br at 2.49–2.63 Å; Br–Br contacts of 2.34 Å.
By those neighbours, the Rb polyhedra share corners and edges with one another and form sheets; no two Sb share an anion. All the bonds between cations and anions together form sheets.

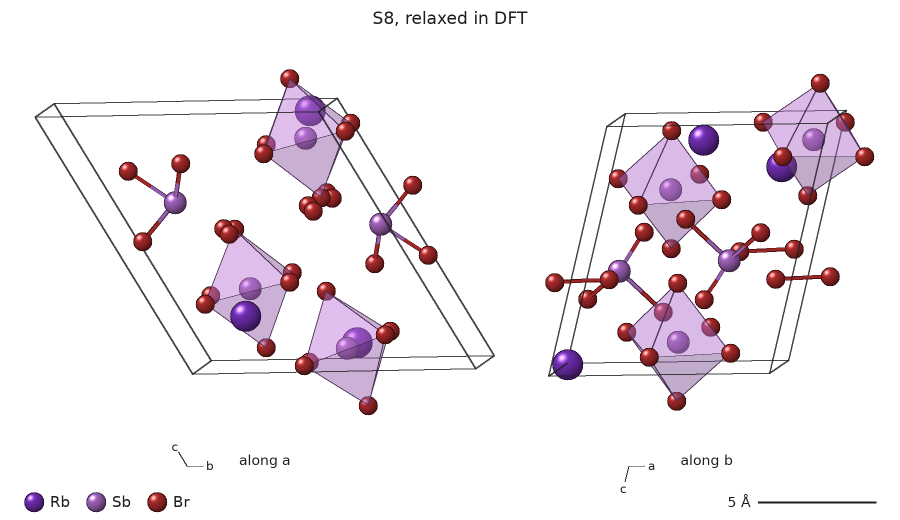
S8, relaxed in DFT, seen along a (left) and along b (right), with its conventional cell outlined. Polyhedra are drawn round Sb where four to nine neighbours enclose it, and the bonds of Rb are left out.

Volume 34.74 Å³/atom. Energy +4.8 meV/atom above DFT's lowest, where the learned potential had +1.9 above its own lowest of these.
On the final k-mesh, 3×2×2, the largest force is 0.029 eV/Å.
The gap is 0.99 eV, and the smallest direct one 1.01 eV.
The valence top lies at k = (0.000, 0.500, 0.500) in the calculated cell's axes, and is 88% Br p, 6% Sb s and 5% Sb p. Its inverse masses along x, y and z are 0.64, 0.05 and 0.13 per electron mass.
The conduction bottom lies at k = (0.000, 0.000, 0.000) in the calculated cell's axes, and is 68% Br p and 27% Sb s. Its inverse masses along x, y and z are 1.23, 0.82 and 0.08 per electron mass.
The relaxation and the bands in r²SCAN+rVV10 took 22890 s on 16 CPU cores (Intel(R) Xeon(R) Processor).
In our DFT code, on that code's own k-mesh, r²SCAN without rVV10 gives a gap of 1.01 eV and the hybrid with 23.2% exact exchange 2.34 eV. That share is 1/ε∞, with ε∞ = 4.31 from r²SCAN's linear response for S1, since this one's own ε∞ wasn't calculated. Adding the shift gives 2.32 eV.
The density of states per eV and atom, smeared by 0.1 eV, against the energy in eV from the valence top. An orbital's share counts only what lies in the atoms' spheres. Energies with no states are left out. Columns: total, Br p, Br d, Rb d, Sb s, Sb p.
-8.0: 0.28 0.03 0.00 0.00 0.12 0.00
-7.8: 0.12 0.01 0.00 0.00 0.05 0.00
-4.8: 0.09 0.05 0.00 0.00 0.00 0.00
-4.6: 0.60 0.30 0.00 0.00 0.00 0.05
-4.4: 0.99 0.41 0.01 0.00 0.00 0.14
-4.2: 1.07 0.43 0.01 0.00 0.00 0.17
-4.0: 0.30 0.12 0.00 0.00 0.00 0.05
-3.8: 0.01 0.00 0.00 0.00 0.00 0.00
-3.6: 0.21 0.09 0.00 0.00 0.00 0.03
-3.4: 0.41 0.17 0.00 0.00 0.00 0.05
-3.2: 0.39 0.17 0.00 0.00 0.00 0.05
-3.0: 0.40 0.19 0.00 0.00 0.00 0.02
-2.8: 0.61 0.29 0.00 0.00 0.00 0.03
-2.6: 0.75 0.37 0.00 0.00 0.00 0.02
-2.4: 1.00 0.51 0.00 0.00 0.00 0.01
-2.2: 0.98 0.52 0.00 0.00 0.00 0.01
-2.0: 1.01 0.55 0.00 0.00 0.00 0.01
-1.8: 1.05 0.60 0.00 0.00 0.00 0.01
-1.6: 1.34 0.77 0.00 0.00 0.00 0.01
-1.4: 1.51 0.89 0.00 0.00 0.00 0.01
-1.2: 1.62 0.97 0.00 0.00 0.00 0.01
-1.0: 1.56 0.95 0.00 0.00 0.00 0.01
-0.8: 1.65 1.03 0.00 0.00 0.00 0.01
-0.6: 1.69 1.08 0.00 0.00 0.00 0.01
-0.4: 1.31 0.85 0.00 0.00 0.01 0.01
-0.2: 0.98 0.62 0.00 0.00 0.02 0.01
0.0: 0.38 0.24 0.00 0.00 0.01 0.01
0.2: 0.02 0.01 0.00 0.00 0.00 0.00
0.8: 0.01 0.00 0.00 0.00 0.00 0.00
1.0: 0.12 0.06 0.00 0.00 0.02 0.00
1.2: 0.43 0.22 0.00 0.00 0.08 0.00
1.4: 0.26 0.13 0.00 0.00 0.05 0.00
1.6: 0.02 0.01 0.00 0.00 0.00 0.00
2.0: 0.01 0.00 0.00 0.00 0.00 0.00
2.2: 0.22 0.14 0.01 0.00 0.00 0.00
2.4: 0.27 0.18 0.01 0.00 0.00 0.00
2.6: 0.05 0.04 0.00 0.00 0.00 0.00
3.6: 0.01 0.00 0.00 0.00 0.00 0.00
3.8: 0.25 0.05 0.01 0.00 0.00 0.08
4.0: 0.68 0.14 0.02 0.00 0.01 0.21
4.2: 0.39 0.09 0.01 0.00 0.01 0.11
4.4: 0.26 0.06 0.01 0.00 0.00 0.08
4.6: 0.39 0.08 0.02 0.00 0.00 0.13
4.8: 0.52 0.11 0.02 0.00 0.00 0.18
5.0: 0.64 0.15 0.03 0.00 0.00 0.22
5.2: 0.61 0.15 0.03 0.00 0.00 0.21
5.4: 0.23 0.06 0.01 0.00 0.00 0.08
5.6: 0.17 0.05 0.01 0.00 0.00 0.06
5.8: 0.04 0.01 0.00 0.00 0.00 0.01
6.0: 0.01 0.00 0.00 0.00 0.00 0.00
6.2: 0.05 0.00 0.00 0.00 0.00 0.00
6.4: 0.15 0.01 0.00 0.00 0.00 0.00
6.6: 0.12 0.01 0.00 0.00 0.00 0.00
6.8: 0.23 0.02 0.01 0.01 0.00 0.00
7.0: 0.28 0.02 0.01 0.01 0.00 0.00
7.2: 0.31 0.01 0.02 0.02 0.00 0.00
7.4: 0.60 0.03 0.04 0.05 0.00 0.01
7.6: 0.73 0.04 0.05 0.06 0.00 0.01
7.8: 0.90 0.05 0.06 0.08 0.00 0.01
8.0: 0.87 0.05 0.06 0.08 0.00 0.01
8.2: 0.85 0.05 0.07 0.07 0.00 0.01

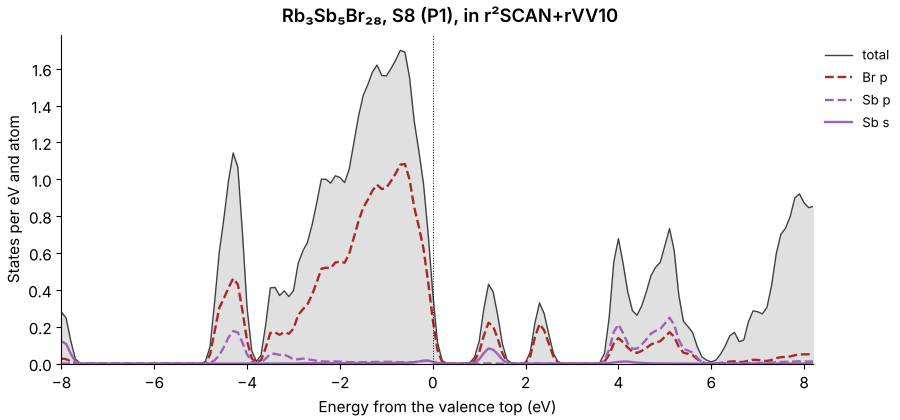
Density of states of S8, smeared by 0.1 eV. The gap on the k-mesh is 0.99 eV. The valence top has most weight on Br p, and the conduction bottom on Br p. No bands along a path were calculated for this cell of 36 atoms.
